# The search for the structures of La2GaCu10Si5Sb6

La2GaCu10Si5Sb6 is treated as an alloy, with no charges. A search relaxed 41290 starts, in cells of up to 48 atoms, and found 4888 distinct states, numbered from the lowest. These energies come from a learned interatomic potential, not from DFT, and are for static structures at zero pressure. They are in meV per atom above the lowest state. A structure is given by its space group, its conventional cell in Å and degrees, and one atom of each site, with its Wyckoff position and fractional coordinates. Wave vectors and meshes refer to the primitive cell that was calculated, which isn't always the one printed. An atom's neighbours are those within 1.2 times the distance of its nearest, with each distance scaled by the two atoms' covalent radii, and any within the sum of those radii.

## The course of the search

Of the states, 4 lie within 5 meV/atom of the lowest, 14 within 10, 236 within 25, 1387 within 50 and 3562 within 100. After the first search, 3 more lineages each began from starts of their own, and then all were merged. Before the merger the first search ended at +15.7 meV/atom, and the others at +18.0, +35.9 and +37.6. No start reached the lowest state directly: it came from changing or reordering another, so a lower state may well exist. Within 50 meV/atom of it, starts reached 1378 states, 1028 of them only once and 52 twice. By the Chao1 estimate about 9960 more in that range were missed.

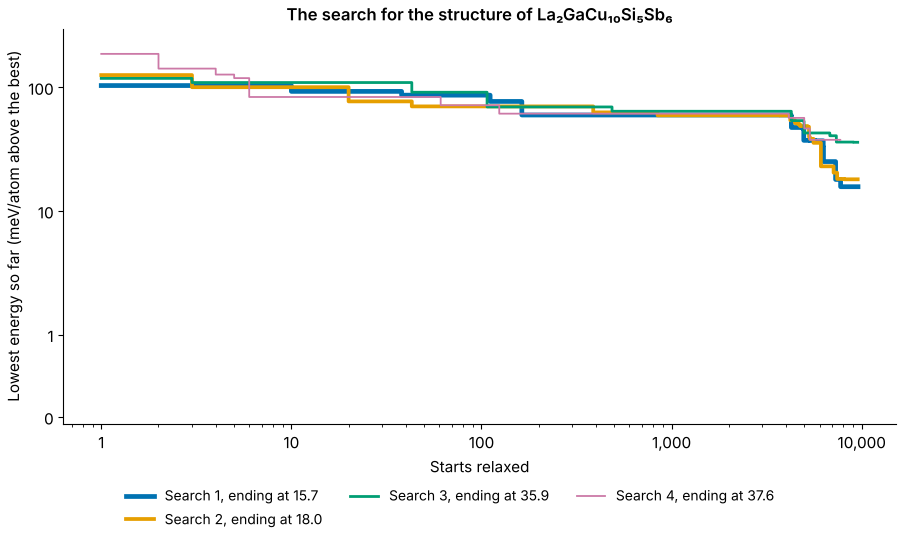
The lowest energy against the number of starts in 4 independent searches, which ended at 15.7, 18.0, 35.9 and 37.6 meV/atom above the lowest state. They were then merged, and 4,950 more starts, not shown, lowered it by 15.7 meV/atom. The energy axis is linear up to 1 meV/atom and logarithmic above.

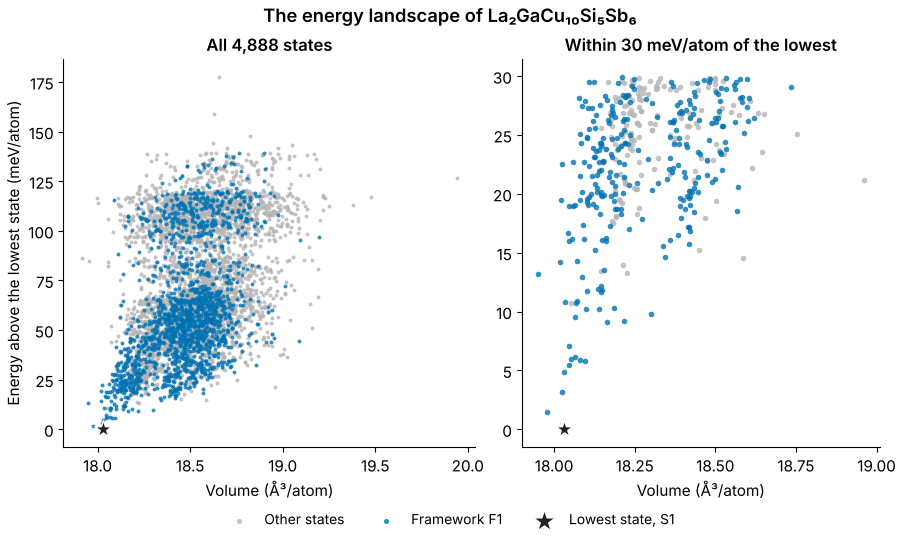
The energy and volume of the 4,888 states that the search relaxed fully, of which 415 lie within 30 meV/atom of the lowest. The lowest, S1, has space group Cm and 18.03 Å³/atom. Only the lower starts were followed to the end, so high states are under-counted. A framework's colour marks any state that loosely matches its geometry, in a cell of any size.

## The low-lying structures

S1, with 24 atoms in the cell that was calculated:
Cm; a 11.528, b 4.123, c 18.273, α 90.0, β 94.8, γ 90.0
La 2a 0.459 0.500 0.095
La 2a 0.296 0.500 0.871
Ga 2a 0.343 0.000 0.740
Si 2a 0.372 0.500 0.383
Si 2a 0.080 0.000 0.377
Si 2a 0.474 0.000 0.959
Si 2a 0.099 0.500 0.458
Si 2a 0.392 0.000 0.465
Cu 2a 0.368 0.000 0.598
Cu 2a 0.044 0.500 0.695
Cu 2a 0.181 0.000 0.505
Cu 2a 0.146 0.500 0.036
Cu 2a 0.067 0.000 0.931
Cu 2a 0.499 0.000 0.835
Cu 2a 0.291 0.000 0.337
Cu 2a 0.160 0.500 0.327
Cu 2a 0.312 0.500 0.515
Cu 2a 0.103 0.000 0.246
Sb 2a 0.444 0.000 0.237
Sb 2a 0.251 0.500 0.656
Sb 2a 0.101 0.000 0.787
Sb 2a 0.195 0.500 0.177
Sb 2a 0.022 0.000 0.599
Sb 2a 0.270 0.000 0.013
La has 17 or 19 neighbours at 3.10–4.36 Å (uncounted ones from 3.94); Ga has 7 neighbours at 2.39–3.23 Å (uncounted ones from 2.98); Si has 7 to 9 neighbours at 2.30–3.25 Å; Cu has 8 to 12 neighbours at 2.30–3.69 Å (uncounted ones from 3.41); Sb has 6 to 8 neighbours at 2.55–3.63 Å (uncounted ones from 2.98).
Volume 18.03 Å³/atom. Energy 0.0 meV/atom.

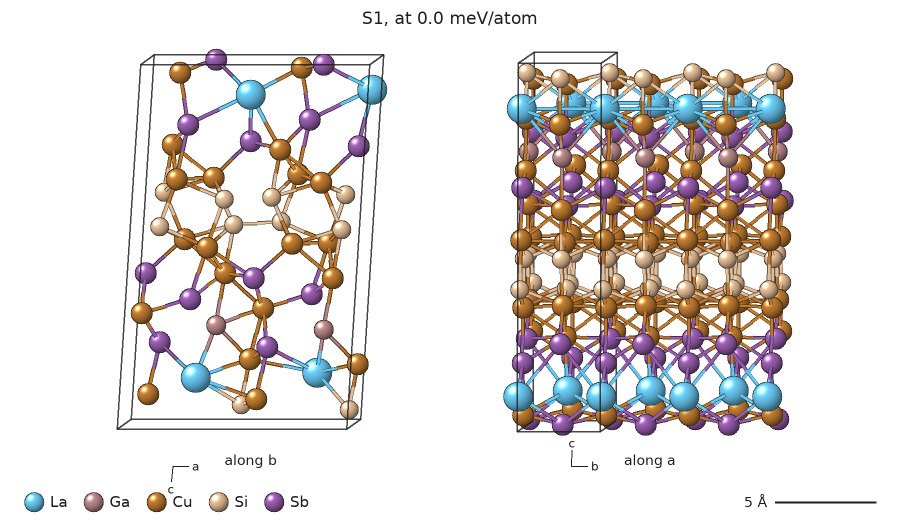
S1, at 0.0 meV/atom, seen along b (left) and along a (right), with its conventional cell outlined.

S2, with 24 atoms in the cell that was calculated:
Cm; a 11.644, b 4.111, c 18.122, α 90.0, β 95.9, γ 90.0
La 2a 0.447 0.500 0.092
La 2a 0.277 0.500 0.859
Ga 2a 0.375 0.000 0.754
Si 2a 0.391 0.500 0.391
Si 2a 0.094 0.000 0.383
Si 2a 0.451 0.000 0.935
Si 2a 0.112 0.500 0.464
Si 2a 0.405 0.000 0.471
Cu 2a 0.380 0.000 0.606
Cu 2a 0.063 0.500 0.701
Cu 2a 0.196 0.000 0.511
Cu 2a 0.126 0.500 0.013
Cu 2a 0.051 0.000 0.936
Cu 2a 0.328 0.500 0.261
Cu 2a 0.298 0.000 0.344
Cu 2a 0.150 0.500 0.330
Cu 2a 0.326 0.500 0.521
Cu 2a 0.124 0.000 0.244
Sb 2a 0.453 0.000 0.237
Sb 2a 0.265 0.500 0.663
Sb 2a 0.056 0.000 0.794
Sb 2a 0.170 0.500 0.155
Sb 2a 0.042 0.000 0.606
Sb 2a 0.261 0.000 0.010
La has 17 or 18 neighbours at 3.10–4.49 Å (uncounted ones from 3.87); Ga has 6 neighbours at 2.48–3.10 Å (uncounted ones from 2.98); Si has 7 or 8 neighbours at 2.35–3.51 Å (uncounted ones from 2.90, among them Ga); Cu has 8 to 10 neighbours at 2.35–3.72 Å (uncounted ones from 2.90); Sb has 6 to 9 neighbours at 2.52–3.57 Å (uncounted ones from 3.21).
Volume 17.98 Å³/atom. Energy +1.5 meV/atom.

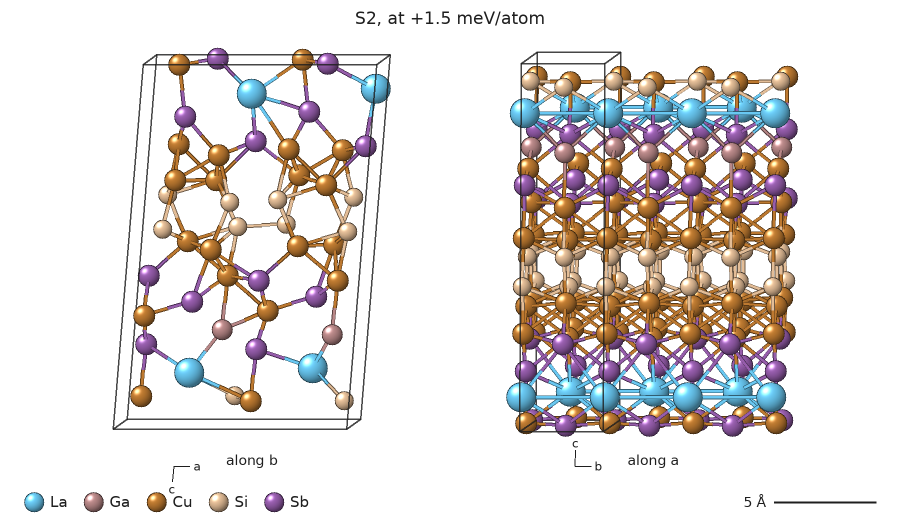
S2, at +1.5 meV/atom, seen along b (left) and along a (right), with its conventional cell outlined.

S3, with 48 atoms in the cell that was calculated:
P1; a 6.133, b 8.248, c 18.221, α 90.1, β 94.2, γ 109.7
La 0.099 0.524 0.914
La 0.423 0.604 0.131
La 0.089 0.022 0.911
La 0.420 0.105 0.136
Ga 0.324 0.825 0.263
Ga 0.320 0.335 0.263
Si 0.257 0.565 0.624
Si 0.833 0.958 0.626
Si 0.071 0.765 0.045
Si 0.803 0.700 0.547
Si 0.219 0.803 0.539
Si 0.245 0.061 0.617
Si 0.841 0.462 0.628
Si 0.055 0.263 0.040
Si 0.802 0.202 0.546
Si 0.217 0.306 0.539
Cu 0.270 0.817 0.406
Cu 0.921 0.730 0.309
Cu 0.640 0.909 0.499
Cu 0.710 0.677 0.974
Cu 0.886 0.969 0.074
Cu 0.014 0.752 0.168
Cu 0.423 0.857 0.668
Cu 0.686 0.672 0.680
Cu 0.379 0.594 0.490
Cu 0.802 0.955 0.759
Cu 0.269 0.317 0.405
Cu 0.333 0.083 0.747
Cu 0.918 0.229 0.309
Cu 0.640 0.411 0.499
Cu 0.884 0.470 0.075
Cu 0.012 0.253 0.166
Cu 0.419 0.354 0.666
Cu 0.701 0.177 0.678
Cu 0.382 0.096 0.488
Cu 0.775 0.443 0.761
Sb 0.119 0.761 0.771
Sb 0.507 0.626 0.349
Sb 0.812 0.952 0.217
Sb 0.625 0.665 0.831
Sb 0.961 0.990 0.405
Sb 0.489 0.891 0.992
Sb 0.112 0.295 0.769
Sb 0.500 0.125 0.345
Sb 0.810 0.452 0.217
Sb 0.960 0.490 0.405
Sb 0.659 0.166 0.851
Sb 0.489 0.355 0.993
La has 16 to 19 neighbours at 3.11–4.40 Å (uncounted ones from 3.87); Ga has 7 neighbours at 2.39–3.23 Å (uncounted ones from 3.00); Si has 7 to 9 neighbours at 2.31–3.34 Å (uncounted ones from 3.42); Cu has 8 to 11 neighbours at 2.31–3.65 Å (uncounted ones from 3.09); Sb has 6 to 8 neighbours at 2.55–3.91 Å (uncounted ones from 3.00).
Volume 18.02 Å³/atom. Energy +3.2 meV/atom.

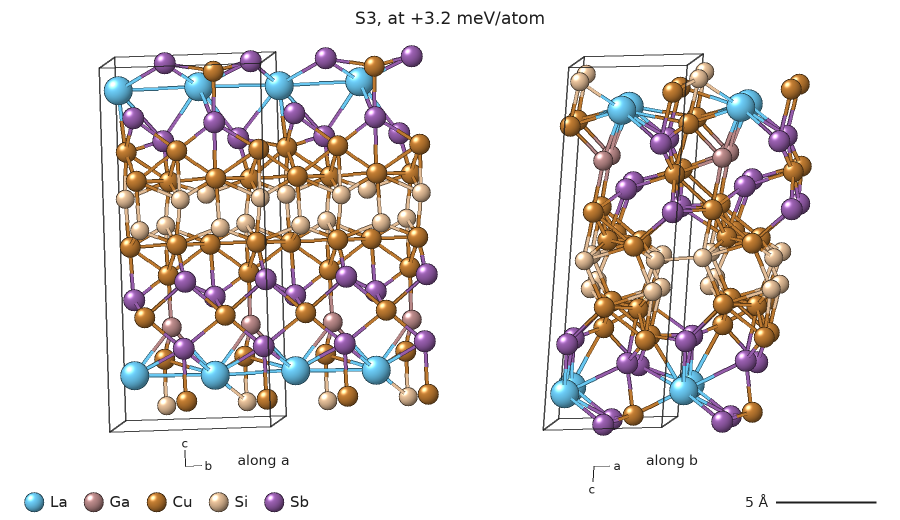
S3, at +3.2 meV/atom, seen along a (left) and along b (right), with its conventional cell outlined.

S4, with 48 atoms in the cell that was calculated:
P1; a 6.104, b 8.246, c 18.328, α 90.0, β 85.4, γ 70.3
La 0.077 0.481 0.096
La 0.405 0.401 0.866
La 0.082 0.979 0.096
La 0.414 0.894 0.881
Ga 0.558 0.850 0.626
Ga 0.330 0.712 0.736
Si 0.255 0.436 0.384
Si 0.837 0.041 0.378
Si 0.054 0.239 0.959
Si 0.797 0.300 0.459
Si 0.214 0.199 0.465
Si 0.255 0.936 0.383
Si 0.837 0.540 0.378
Si 0.050 0.736 0.959
Si 0.803 0.799 0.457
Si 0.217 0.693 0.466
Cu 0.267 0.180 0.597
Cu 0.906 0.271 0.695
Cu 0.637 0.087 0.507
Cu 0.714 0.321 0.037
Cu 0.867 0.035 0.933
Cu 0.995 0.257 0.836
Cu 0.416 0.146 0.337
Cu 0.679 0.330 0.328
Cu 0.378 0.406 0.518
Cu 0.794 0.051 0.247
Cu 0.273 0.689 0.599
Cu 0.914 0.775 0.695
Cu 0.638 0.593 0.507
Cu 0.706 0.823 0.036
Cu 0.863 0.534 0.931
Cu 0.019 0.748 0.834
Cu 0.415 0.645 0.337
Cu 0.678 0.830 0.327
Cu 0.365 0.909 0.510
Cu 0.791 0.552 0.247
Sb 0.111 0.223 0.237
Sb 0.487 0.387 0.661
Sb 0.800 0.048 0.791
Sb 0.609 0.347 0.179
Sb 0.956 0.008 0.600
Sb 0.461 0.139 0.015
Sb 0.325 0.115 0.736
Sb 0.111 0.722 0.237
Sb 0.802 0.558 0.786
Sb 0.610 0.848 0.178
Sb 0.958 0.509 0.600
Sb 0.460 0.631 0.015
La has 16 to 19 neighbours at 3.10–4.47 Å (uncounted ones from 3.72); Ga has 7 or 8 neighbours at 2.44–3.45 Å (uncounted ones from 3.04, among them Si); Si has 7 to 9 neighbours at 2.30–3.28 Å (uncounted ones from 3.29, among them Ga); Cu has 8 to 12 neighbours at 2.30–3.73 Å (uncounted ones from 3.04); Sb has 6 to 9 neighbours at 2.54–3.88 Å (uncounted ones from 2.89).
Volume 18.03 Å³/atom. Energy +4.9 meV/atom.

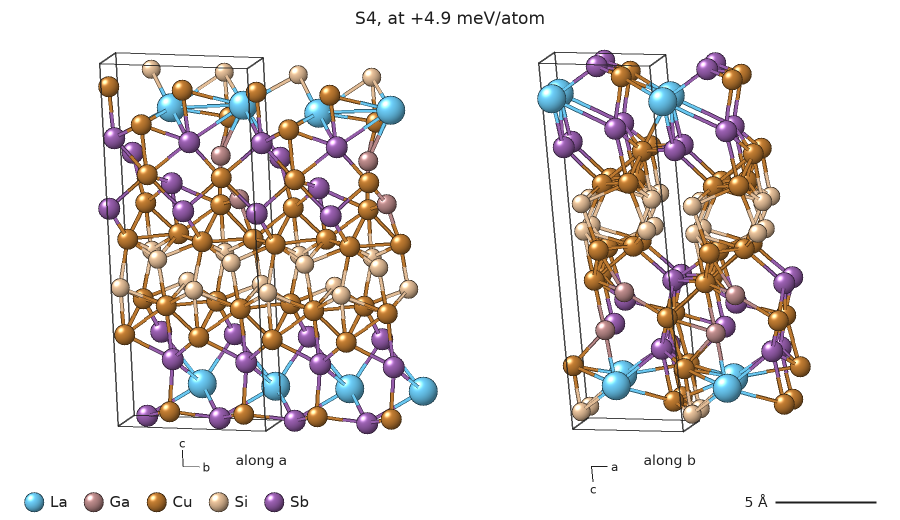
S4, at +4.9 meV/atom, seen along a (left) and along b (right), with its conventional cell outlined.

S5, with 48 atoms in the cell that was calculated:
P1; a 4.137, b 11.442, c 18.375, α 95.2, β 90.0, γ 90.0
La 0.508 0.540 0.905
La 0.508 0.704 0.131
La 0.008 0.033 0.908
La 0.008 0.194 0.138
Ga 0.008 0.659 0.260
Ga 0.509 0.128 0.264
Si 0.508 0.631 0.611
Si 0.008 0.922 0.619
Si 0.509 0.011 0.040
Si 0.508 0.901 0.539
Si 0.008 0.610 0.531
Si 0.008 0.130 0.612
Si 0.508 0.423 0.617
Si 0.008 0.516 0.039
Si 0.008 0.402 0.538
Si 0.508 0.108 0.531
Cu 0.008 0.633 0.398
Cu 0.008 0.499 0.164
Cu 0.008 0.821 0.492
Cu 0.508 0.842 0.959
Cu 0.009 0.928 0.074
Cu 0.509 0.987 0.163
Cu 0.008 0.711 0.658
Cu 0.508 0.840 0.669
Cu 0.508 0.688 0.481
Cu 0.008 0.903 0.751
Cu 0.508 0.126 0.401
Cu 0.508 0.231 0.866
Cu 0.508 0.320 0.491
Cu 0.008 0.342 0.957
Cu 0.508 0.439 0.075
Cu 0.008 0.453 0.303
Cu 0.508 0.212 0.658
Cu 0.008 0.343 0.667
Cu 0.008 0.189 0.483
Cu 0.508 0.414 0.745
Sb 0.008 0.576 0.767
Sb 0.508 0.763 0.344
Sb 0.009 0.903 0.220
Sb 0.508 0.807 0.818
Sb 0.007 0.973 0.389
Sb 0.008 0.727 0.991
Sb 0.508 0.060 0.760
Sb 0.009 0.241 0.342
Sb 0.508 0.394 0.214
Sb 0.008 0.321 0.813
Sb 0.508 0.479 0.396
Sb 0.508 0.228 0.003
La has 18 or 19 neighbours at 3.11–4.45 Å (uncounted ones from 3.87); Ga has 6 or 8 neighbours at 2.36–3.25 Å (uncounted ones from 3.26); Si has 7 to 9 neighbours at 2.29–3.34 Å; Cu has 8 to 10 neighbours at 2.29–3.87 Å (uncounted ones from 3.06); Sb has 6 to 10 neighbours at 2.53–3.91 Å (uncounted ones from 3.14).
Volume 18.05 Å³/atom. Energy +5.5 meV/atom.

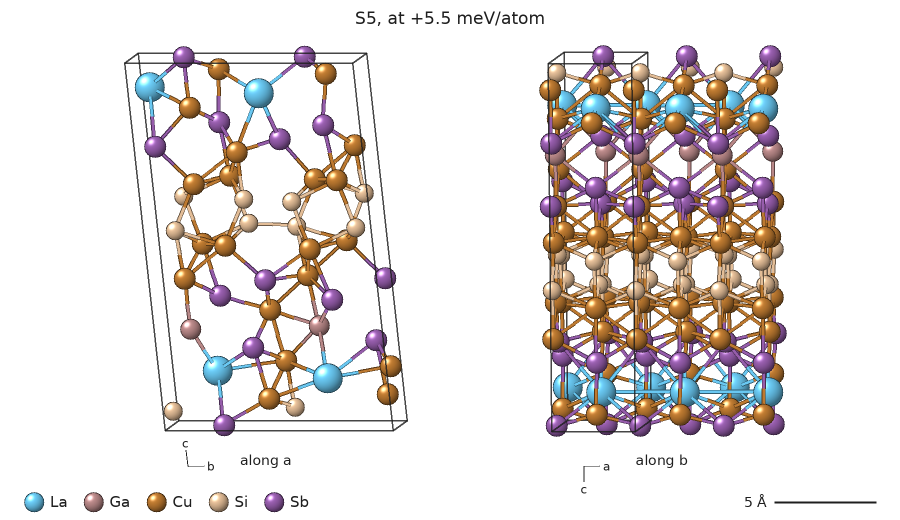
S5, at +5.5 meV/atom, seen along a (left) and along b (right), with its conventional cell outlined.

S6, with 48 atoms in the cell that was calculated:
P1; a 6.072, b 8.292, c 18.414, α 90.0, β 93.9, γ 110.1
La 0.079 0.509 0.903
La 0.399 0.587 0.130
La 0.082 0.010 0.903
La 0.408 0.094 0.121
Ga 0.303 0.842 0.254
Ga 0.297 0.281 0.258
Si 0.271 0.556 0.615
Si 0.850 0.955 0.622
Si 0.048 0.751 0.039
Si 0.828 0.697 0.550
Si 0.240 0.798 0.535
Si 0.270 0.056 0.615
Si 0.852 0.449 0.622
Si 0.042 0.251 0.038
Si 0.816 0.192 0.540
Si 0.233 0.297 0.534
Cu 0.246 0.801 0.399
Cu 0.891 0.720 0.296
Cu 0.654 0.902 0.492
Cu 0.709 0.667 0.961
Cu 0.863 0.953 0.067
Cu 0.983 0.737 0.161
Cu 0.427 0.846 0.662
Cu 0.687 0.661 0.674
Cu 0.379 0.585 0.483
Cu 0.803 0.940 0.752
Cu 0.293 0.308 0.401
Cu 0.777 0.682 0.424
Cu 0.654 0.403 0.496
Cu 0.701 0.165 0.960
Cu 0.860 0.457 0.068
Cu 0.999 0.238 0.161
Cu 0.427 0.345 0.661
Cu 0.690 0.162 0.672
Cu 0.386 0.083 0.485
Cu 0.801 0.439 0.752
Sb 0.122 0.770 0.763
Sb 0.442 0.601 0.324
Sb 0.787 0.944 0.209
Sb 0.616 0.644 0.821
Sb 0.963 0.003 0.388
Sb 0.460 0.852 0.985
Sb 0.125 0.271 0.764
Sb 0.530 0.111 0.348
Sb 0.799 0.433 0.212
Sb 0.615 0.142 0.820
Sb 0.957 0.452 0.390
Sb 0.459 0.357 0.984
La has 17 to 20 neighbours at 3.10–4.43 Å (uncounted ones from 3.94); Ga has 6 or 8 neighbours at 2.39–3.39 Å (uncounted ones from 3.05); Si has 7 to 9 neighbours at 2.30–3.27 Å (uncounted ones from 3.23); Cu has 8 to 12 neighbours at 2.30–3.68 Å (uncounted ones from 3.23); Sb has 6 to 9 neighbours at 2.52–3.84 Å (uncounted ones from 2.94).
Volume 18.09 Å³/atom. Energy +5.8 meV/atom.

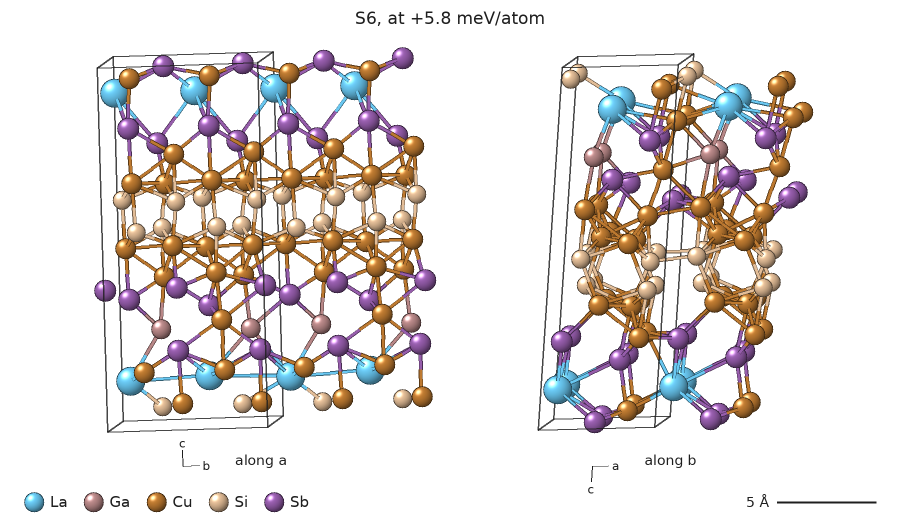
S6, at +5.8 meV/atom, seen along a (left) and along b (right), with its conventional cell outlined.

S7, with 48 atoms in the cell that was calculated:
P1; a 6.077, b 8.240, c 18.895, α 77.6, β 89.0, γ 70.1
La 0.062 0.037 0.904
La 0.384 0.351 0.121
La 0.061 0.537 0.904
La 0.387 0.846 0.123
Ga 0.332 0.523 0.261
Ga 0.273 0.096 0.267
Si 0.259 0.128 0.619
Si 0.840 0.230 0.624
Si 0.031 0.726 0.044
Si 0.807 0.027 0.546
Si 0.225 0.426 0.537
Si 0.259 0.628 0.618
Si 0.840 0.729 0.624
Si 0.031 0.226 0.044
Si 0.808 0.527 0.544
Si 0.224 0.927 0.538
Cu 0.285 0.475 0.404
Cu 0.124 0.845 0.270
Cu 0.653 0.340 0.496
Cu 0.695 0.848 0.966
Cu 0.833 0.517 0.065
Cu 0.994 0.678 0.170
Cu 0.416 0.316 0.665
Cu 0.679 0.995 0.675
Cu 0.387 0.161 0.489
Cu 0.787 0.179 0.755
Cu 0.280 0.982 0.405
Cu 0.932 0.602 0.309
Cu 0.645 0.840 0.498
Cu 0.693 0.348 0.966
Cu 0.834 0.016 0.063
Cu 0.986 0.165 0.169
Cu 0.416 0.816 0.665
Cu 0.678 0.496 0.675
Cu 0.384 0.660 0.488
Cu 0.786 0.679 0.755
Sb 0.105 0.345 0.764
Sb 0.556 0.190 0.353
Sb 0.785 0.453 0.209
Sb 0.603 0.941 0.825
Sb 0.980 0.299 0.402
Sb 0.435 0.155 0.981
Sb 0.106 0.844 0.765
Sb 0.514 0.705 0.350
Sb 0.734 0.971 0.203
Sb 0.602 0.441 0.825
Sb 0.973 0.807 0.405
Sb 0.436 0.656 0.982
La has 16 or 18 neighbours at 3.09–4.35 Å (uncounted ones from 3.67); Ga has 6 or 9 neighbours at 2.40–3.67 Å (uncounted ones from 2.97, among them Ga); Si has 7 to 9 neighbours at 2.33–3.32 Å; Cu has 8 to 12 neighbours at 2.33–3.73 Å (uncounted ones from 2.96); Sb has 6 to 8 neighbours at 2.49–3.88 Å (uncounted ones from 2.97).
Volume 18.08 Å³/atom. Energy +5.9 meV/atom.

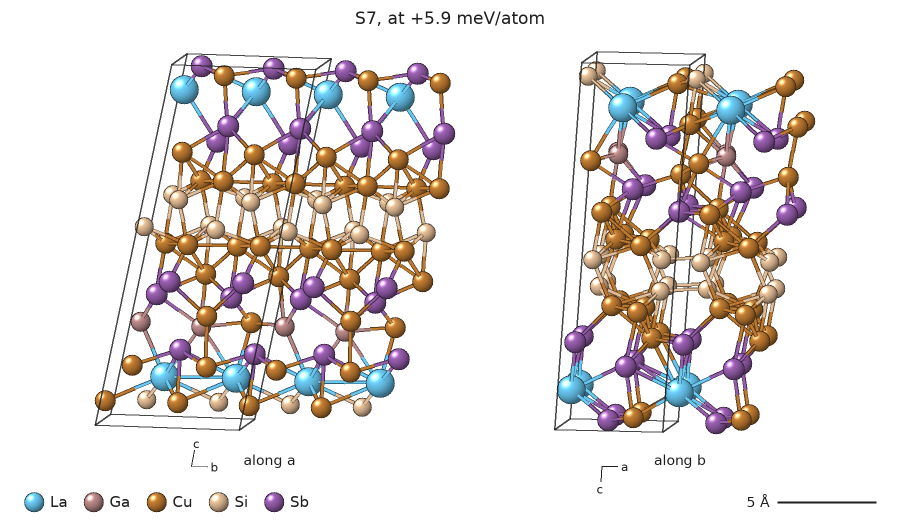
S7, at +5.9 meV/atom, seen along a (left) and along b (right), with its conventional cell outlined.

S8, with 48 atoms in the cell that was calculated:
Pm; a 11.602, b 4.120, c 18.207, α 90.0, β 95.4, γ 90.0
La 1a 0.453 0.000 0.093
La 1a 0.292 0.000 0.863
La 1b 0.952 0.500 0.093
La 1b 0.782 0.500 0.863
Ga 1b 0.377 0.500 0.753
Ga 1a 0.846 0.000 0.738
Si 1a 0.389 0.000 0.390
Si 1b 0.084 0.500 0.378
Si 1b 0.462 0.500 0.940
Si 1a 0.108 0.000 0.460
Si 1b 0.401 0.500 0.469
Si 1b 0.878 0.500 0.384
Si 1a 0.594 0.000 0.380
Si 1a 0.958 0.000 0.956
Si 1b 0.609 0.500 0.461
Si 1a 0.902 0.000 0.467
Cu 1b 0.375 0.500 0.604
Cu 1a 0.054 0.000 0.698
Cu 1b 0.192 0.500 0.506
Cu 1a 0.139 0.000 0.023
Cu 1b 0.056 0.500 0.932
Cu 1a 0.336 0.000 0.262
Cu 1b 0.295 0.500 0.340
Cu 1a 0.152 0.000 0.328
Cu 1a 0.319 0.000 0.518
Cu 1b 0.100 0.500 0.245
Cu 1a 0.880 0.000 0.599
Cu 1b 0.561 0.500 0.698
Cu 1a 0.691 0.000 0.508
Cu 1b 0.630 0.500 0.023
Cu 1a 0.560 0.000 0.935
Cu 1a 0.993 0.000 0.836
Cu 1a 0.796 0.000 0.341
Cu 1a 0.620 0.000 0.245
Cu 1b 0.823 0.500 0.517
Cu 1b 0.663 0.500 0.327
Sb 1b 0.457 0.500 0.234
Sb 1a 0.263 0.000 0.663
Sb 1b 0.093 0.500 0.789
Sb 1a 0.170 0.000 0.164
Sb 1b 0.038 0.500 0.602
Sb 1b 0.267 0.500 0.010
Sb 1a 0.939 0.000 0.237
Sb 1b 0.760 0.500 0.656
Sb 1a 0.566 0.000 0.792
Sb 1b 0.691 0.500 0.166
Sb 1a 0.533 0.000 0.602
Sb 1a 0.761 0.000 0.013
La has 16 to 20 neighbours at 3.10–4.45 Å (uncounted ones from 3.83); Ga has 6 or 7 neighbours at 2.35–3.21 Å (uncounted ones from 3.05); Si has 7 to 9 neighbours at 2.27–3.47 Å (uncounted ones from 2.87, among them Ga); Cu has 7 to 12 neighbours at 2.27–3.83 Å (uncounted ones from 2.87); Sb has 6 to 9 neighbours at 2.50–3.76 Å (uncounted ones from 3.00).
Volume 18.05 Å³/atom. Energy +6.0 meV/atom.

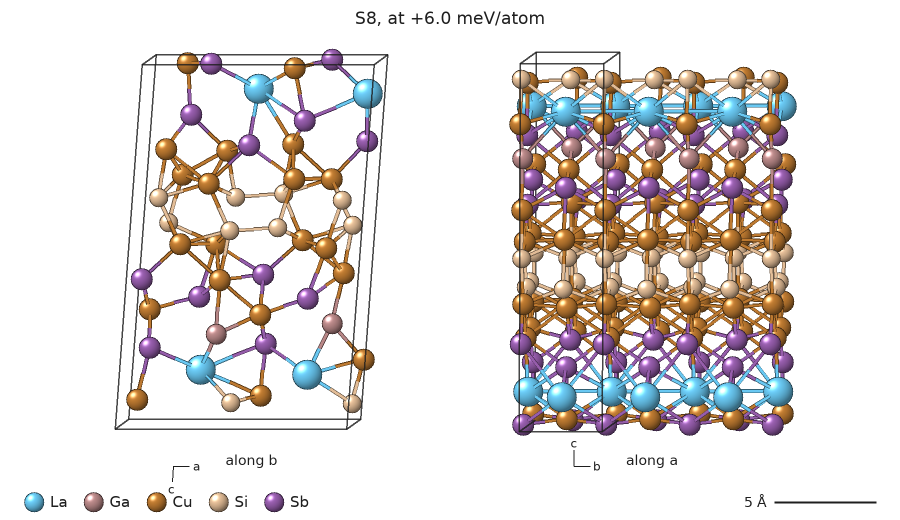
S8, at +6.0 meV/atom, seen along b (left) and along a (right), with its conventional cell outlined.

S9, with 48 atoms in the cell that was calculated:
P1; a 6.126, b 8.255, c 18.266, α 90.0, β 94.1, γ 109.7
La 0.104 0.534 0.912
La 0.422 0.615 0.132
La 0.079 0.033 0.913
La 0.420 0.115 0.136
Ga 0.325 0.837 0.264
Ga 0.320 0.343 0.263
Si 0.242 0.569 0.614
Si 0.841 0.972 0.627
Si 0.077 0.777 0.046
Si 0.802 0.711 0.545
Si 0.217 0.817 0.538
Si 0.258 0.076 0.623
Si 0.831 0.466 0.625
Si 0.052 0.275 0.040
Si 0.801 0.209 0.547
Si 0.218 0.311 0.538
Cu 0.270 0.827 0.405
Cu 0.314 0.590 0.744
Cu 0.921 0.740 0.309
Cu 0.639 0.920 0.499
Cu 0.709 0.685 0.980
Cu 0.885 0.980 0.074
Cu 0.015 0.763 0.169
Cu 0.419 0.863 0.664
Cu 0.700 0.685 0.677
Cu 0.380 0.605 0.488
Cu 0.772 0.951 0.759
Cu 0.269 0.327 0.405
Cu 0.918 0.239 0.308
Cu 0.640 0.419 0.498
Cu 0.884 0.483 0.075
Cu 0.012 0.264 0.166
Cu 0.423 0.367 0.668
Cu 0.683 0.181 0.682
Cu 0.380 0.104 0.489
Cu 0.820 0.464 0.758
Sb 0.506 0.635 0.348
Sb 0.812 0.962 0.216
Sb 0.661 0.664 0.839
Sb 0.959 0.000 0.405
Sb 0.490 0.903 0.991
Sb 0.117 0.269 0.770
Sb 0.502 0.136 0.346
Sb 0.810 0.463 0.217
Sb 0.127 0.816 0.770
Sb 0.961 0.499 0.405
Sb 0.641 0.177 0.837
Sb 0.486 0.362 0.994
La has 16 to 19 neighbours at 3.11–4.39 Å (uncounted ones from 3.94); Ga has 7 neighbours at 2.39–3.24 Å (uncounted ones from 3.00); Si has 7 to 9 neighbours at 2.31–3.37 Å (uncounted ones from 3.40); Cu has 8 to 11 neighbours at 2.31–3.64 Å (uncounted ones from 3.33); Sb has 6 to 9 neighbours at 2.55–3.90 Å (uncounted ones from 3.00).
Volume 18.07 Å³/atom. Energy +6.1 meV/atom.

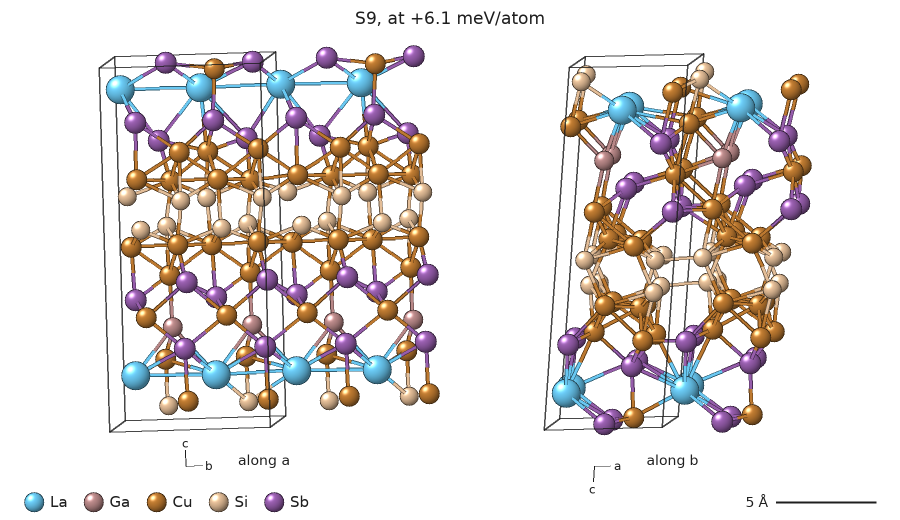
S9, at +6.1 meV/atom, seen along a (left) and along b (right), with its conventional cell outlined.

S10, with 48 atoms in the cell that was calculated:
Pm; a 11.402, b 4.145, c 18.403, α 90.0, β 95.1, γ 90.0
La 1b 0.542 0.500 0.906
La 1b 0.707 0.500 0.131
La 1a 0.034 0.000 0.909
La 1a 0.199 0.000 0.133
Ga 1a 0.663 0.000 0.261
Ga 1a 0.266 0.000 0.363
Si 1b 0.634 0.500 0.611
Si 1a 0.923 0.000 0.620
Si 1b 0.014 0.500 0.042
Si 1b 0.903 0.500 0.540
Si 1a 0.613 0.000 0.531
Si 1a 0.133 0.000 0.614
Si 1b 0.425 0.500 0.617
Si 1a 0.516 0.000 0.040
Si 1a 0.404 0.000 0.539
Si 1b 0.111 0.500 0.534
Cu 1a 0.639 0.000 0.398
Cu 1a 0.501 0.000 0.166
Cu 1a 0.826 0.000 0.490
Cu 1b 0.844 0.500 0.960
Cu 1a 0.931 0.000 0.076
Cu 1b 0.989 0.500 0.165
Cu 1a 0.713 0.000 0.659
Cu 1b 0.842 0.500 0.669
Cu 1b 0.692 0.500 0.481
Cu 1a 0.904 0.000 0.752
Cu 1b 0.131 0.500 0.404
Cu 1b 0.232 0.500 0.864
Cu 1b 0.322 0.500 0.490
Cu 1a 0.345 0.000 0.957
Cu 1b 0.438 0.500 0.077
Cu 1a 0.454 0.000 0.305
Cu 1b 0.215 0.500 0.661
Cu 1a 0.347 0.000 0.668
Cu 1a 0.190 0.000 0.486
Cu 1b 0.418 0.500 0.746
Sb 1a 0.580 0.000 0.768
Sb 1b 0.769 0.500 0.345
Sb 1a 0.903 0.000 0.223
Sb 1b 0.808 0.500 0.820
Sb 1a 0.984 0.000 0.391
Sb 1a 0.729 0.000 0.993
Sb 1b 0.060 0.500 0.761
Sb 1b 0.155 0.500 0.267
Sb 1b 0.402 0.500 0.217
Sb 1a 0.324 0.000 0.813
Sb 1b 0.481 0.500 0.397
Sb 1b 0.230 0.500 0.001
La has 18 neighbours at 3.14–4.39 Å (uncounted ones from 3.88); Ga has 6 or 8 neighbours at 2.43–3.23 Å (uncounted ones from 3.16); Si has 7 to 9 neighbours at 2.31–3.35 Å (uncounted ones from 3.44); Cu has 8 to 10 neighbours at 2.31–3.78 Å (uncounted ones from 3.08); Sb has 6 to 10 neighbours at 2.52–3.95 Å (uncounted ones from 3.16).
Volume 18.05 Å³/atom. Energy +7.1 meV/atom.

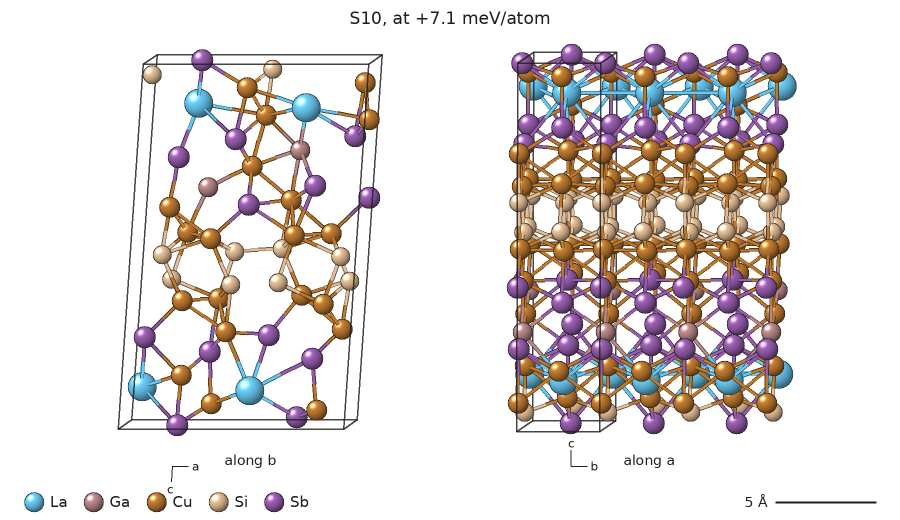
S10, at +7.1 meV/atom, seen along b (left) and along a (right), with its conventional cell outlined.

S11, with 48 atoms in the cell that was calculated:
Pm; a 11.509, b 4.148, c 18.336, α 90.0, β 95.2, γ 90.0
La 1a 0.536 0.000 0.901
La 1a 0.703 0.000 0.130
La 1b 0.041 0.500 0.912
La 1b 0.192 0.500 0.141
Ga 1b 0.658 0.500 0.259
Ga 1a 0.124 0.000 0.266
Si 1a 0.617 0.000 0.608
Si 1b 0.924 0.500 0.621
Si 1a 0.018 0.000 0.043
Si 1a 0.900 0.000 0.540
Si 1b 0.607 0.500 0.531
Si 1b 0.132 0.500 0.612
Si 1a 0.410 0.000 0.617
Si 1b 0.514 0.500 0.037
Si 1b 0.398 0.500 0.536
Si 1a 0.106 0.000 0.531
Cu 1b 0.633 0.500 0.398
Cu 1b 0.498 0.500 0.164
Cu 1b 0.819 0.500 0.494
Cu 1a 0.845 0.000 0.969
Cu 1b 0.925 0.500 0.070
Cu 1a 0.986 0.000 0.164
Cu 1b 0.713 0.500 0.658
Cu 1a 0.848 0.000 0.669
Cu 1a 0.689 0.000 0.482
Cu 1b 0.910 0.500 0.753
Cu 1a 0.123 0.000 0.402
Cu 1a 0.242 0.000 0.869
Cu 1a 0.318 0.000 0.488
Cu 1b 0.342 0.500 0.955
Cu 1a 0.442 0.000 0.076
Cu 1b 0.452 0.500 0.303
Cu 1a 0.214 0.000 0.657
Cu 1b 0.345 0.500 0.668
Cu 1b 0.186 0.500 0.482
Cu 1a 0.662 0.000 0.736
Sb 1b 0.545 0.500 0.761
Sb 1a 0.761 0.000 0.343
Sb 1b 0.901 0.500 0.218
Sb 1a 0.834 0.000 0.829
Sb 1b 0.971 0.500 0.390
Sb 1b 0.722 0.500 0.987
Sb 1a 0.070 0.000 0.763
Sb 1b 0.241 0.500 0.342
Sb 1a 0.393 0.000 0.214
Sb 1b 0.313 0.500 0.809
Sb 1a 0.478 0.000 0.395
Sb 1a 0.232 0.000 0.006
La has 18 or 19 neighbours at 3.08–4.44 Å (uncounted ones from 3.91); Ga has 6 or 8 neighbours at 2.36–3.25 Å (uncounted ones from 3.32); Si has 7 to 9 neighbours at 2.27–3.35 Å (uncounted ones from 3.43); Cu has 7 to 12 neighbours at 2.27–3.66 Å (uncounted ones from 3.18); Sb has 6 to 9 neighbours at 2.51–3.91 Å (uncounted ones from 2.95).
Volume 18.16 Å³/atom. Energy +9.1 meV/atom.

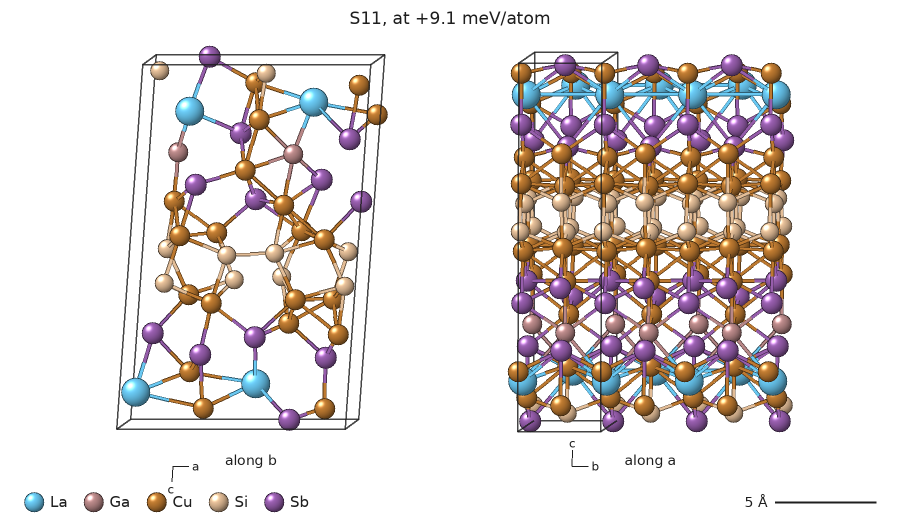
S11, at +9.1 meV/atom, seen along b (left) and along a (right), with its conventional cell outlined.

S12, with 24 atoms in the cell that was calculated:
Cm; a 11.366, b 4.103, c 19.218, α 90.0, β 102.7, γ 90.0
La 2a 0.922 0.000 0.097
La 2a 0.210 0.500 0.876
Ga 2a 0.219 0.000 0.751
Si 2a 0.900 0.000 0.380
Si 2a 0.108 0.000 0.375
Si 2a 0.410 0.000 0.964
Si 2a 0.144 0.500 0.452
Si 2a 0.937 0.500 0.459
Cu 2a 0.940 0.500 0.590
Cu 2a 0.140 0.500 0.684
Cu 2a 0.235 0.000 0.501
Cu 2a 0.598 0.000 0.042
Cu 2a 0.993 0.000 0.936
Cu 2a 0.407 0.000 0.843
Cu 2a 0.810 0.500 0.334
Cu 2a 0.675 0.000 0.325
Cu 2a 0.869 0.000 0.506
Cu 2a 0.100 0.000 0.246
Sb 2a 0.936 0.500 0.234
Sb 2a 0.852 0.000 0.650
Sb 2a 0.995 0.000 0.794
Sb 2a 0.677 0.000 0.179
Sb 2a 0.099 0.000 0.595
Sb 2a 0.714 0.500 0.014
La has 17 or 19 neighbours at 3.12–4.41 Å (uncounted ones from 3.90); Ga has 7 neighbours at 2.46–3.17 Å; Si has 7 to 9 neighbours at 2.31–3.26 Å; Cu has 7 to 12 neighbours at 2.31–3.68 Å (uncounted ones from 3.50); Sb has 6 to 8 neighbours at 2.55–3.90 Å (uncounted ones from 3.41).
Volume 18.22 Å³/atom. Energy +9.2 meV/atom.

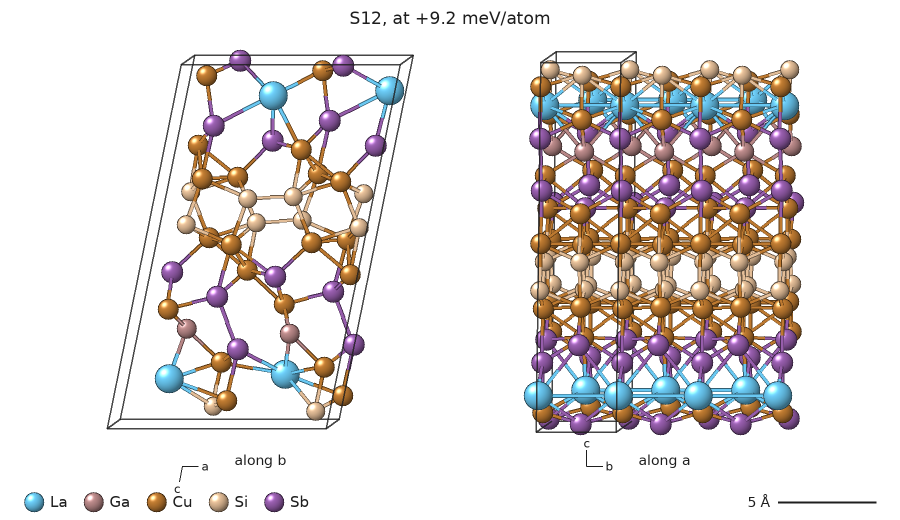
S12, at +9.2 meV/atom, seen along b (left) and along a (right), with its conventional cell outlined.

S13, with 24 atoms in the cell that was calculated:
Cm; a 11.409, b 4.140, c 18.437, α 90.0, β 95.3, γ 90.0
La 2a 0.470 0.500 0.088
La 2a 0.308 0.500 0.858
Ga 2a 0.372 0.000 0.733
Si 2a 0.372 0.500 0.390
Si 2a 0.081 0.000 0.384
Si 2a 0.000 0.500 0.959
Si 2a 0.103 0.500 0.462
Si 2a 0.395 0.000 0.470
Cu 2a 0.377 0.000 0.599
Cu 2a 0.266 0.000 0.128
Cu 2a 0.182 0.000 0.511
Cu 2a 0.171 0.500 0.044
Cu 2a 0.070 0.000 0.919
Cu 2a 0.018 0.500 0.834
Cu 2a 0.291 0.000 0.343
Cu 2a 0.162 0.500 0.334
Cu 2a 0.314 0.500 0.518
Cu 2a 0.085 0.000 0.254
Sb 2a 0.430 0.000 0.235
Sb 2a 0.249 0.500 0.657
Sb 2a 0.105 0.000 0.776
Sb 2a 0.182 0.500 0.187
Sb 2a 0.028 0.000 0.613
Sb 2a 0.279 0.000 0.992
La has 18 or 20 neighbours at 3.10–4.48 Å (uncounted ones from 3.84); Ga has 6 neighbours at 2.38–3.22 Å (uncounted ones from 3.22); Si has 7 to 9 neighbours at 2.32–3.44 Å (uncounted ones from 3.45); Cu has 8 to 10 neighbours at 2.32–3.90 Å (uncounted ones from 3.23); Sb has 7 to 10 neighbours at 2.53–3.89 Å (uncounted ones from 3.22).
Volume 18.07 Å³/atom. Energy +9.6 meV/atom.

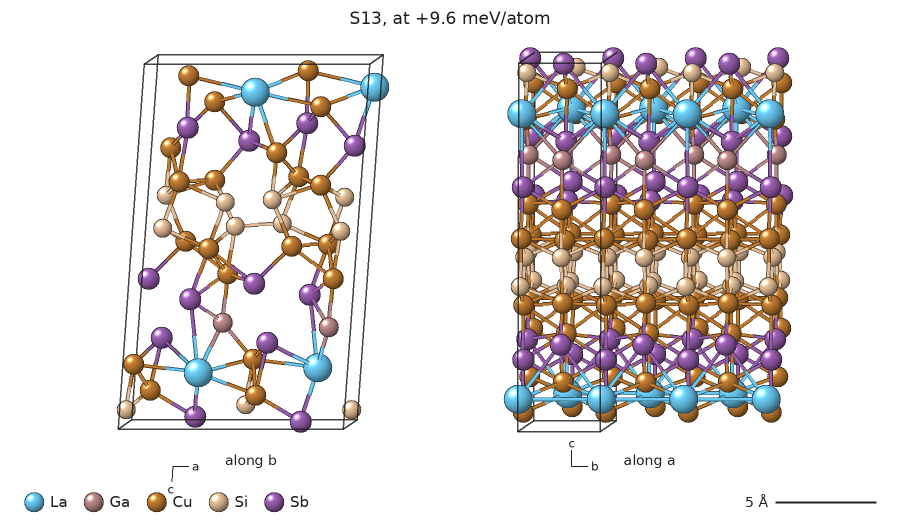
S13, at +9.6 meV/atom, seen along b (left) and along a (right), with its conventional cell outlined.

S14, with 24 atoms in the cell that was calculated:
Cm; a 11.329, b 4.173, c 18.620, α 90.0, β 93.9, γ 90.0
La 2a 0.035 0.000 0.900
La 2a 0.196 0.000 0.119
Ga 2a 0.149 0.500 0.243
Si 2a 0.135 0.000 0.614
Si 2a 0.424 0.500 0.621
Si 2a 0.015 0.500 0.033
Si 2a 0.412 0.000 0.548
Si 2a 0.119 0.500 0.537
Cu 2a 0.117 0.500 0.407
Cu 2a 0.387 0.000 0.423
Cu 2a 0.327 0.500 0.494
Cu 2a 0.345 0.000 0.955
Cu 2a 0.426 0.500 0.062
Cu 2a 0.485 0.000 0.155
Cu 2a 0.211 0.500 0.661
Cu 2a 0.342 0.000 0.671
Cu 2a 0.192 0.000 0.485
Cu 2a 0.398 0.500 0.749
Sb 2a 0.060 0.500 0.763
Sb 2a 0.213 0.000 0.329
Sb 2a 0.393 0.500 0.206
Sb 2a 0.304 0.000 0.817
Sb 2a 0.468 0.500 0.367
Sb 2a 0.225 0.500 0.982
La has 17 or 18 neighbours at 3.11–4.36 Å (uncounted ones from 3.89); Ga has 6 neighbours at 2.39–3.18 Å (uncounted ones from 3.10); Si has 7 to 9 neighbours at 2.32–3.27 Å (uncounted ones from 3.26); Cu has 8 to 10 neighbours at 2.32–3.59 Å (uncounted ones from 2.98); Sb has 7 or 8 neighbours at 2.53–3.90 Å (uncounted ones from 3.25).
Volume 18.30 Å³/atom. Energy +9.8 meV/atom.

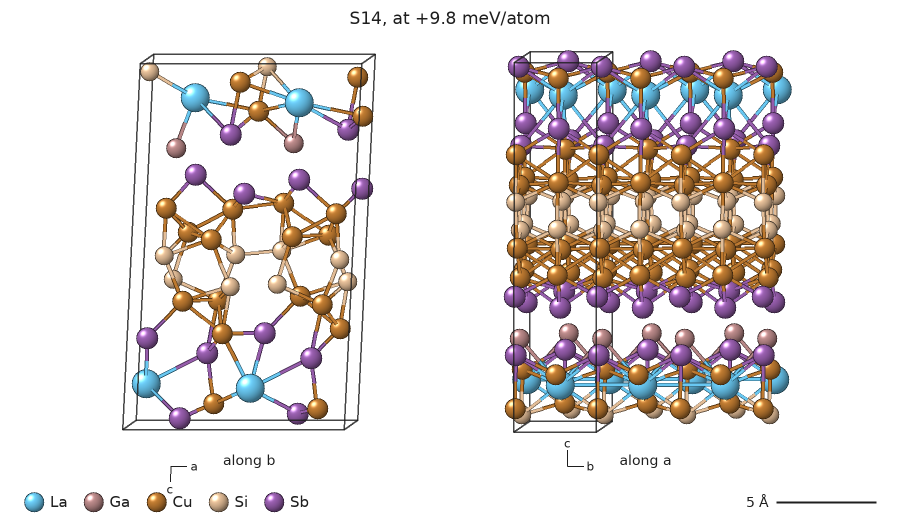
S14, at +9.8 meV/atom, seen along b (left) and along a (right), with its conventional cell outlined.

S15, with 48 atoms in the cell that was calculated:
P1; a 6.139, b 8.252, c 18.726, α 77.3, β 89.9, γ 70.3
La 0.916 0.563 0.092
La 0.594 0.755 0.868
La 0.909 0.062 0.094
La 0.592 0.255 0.868
Ga 0.693 0.045 0.739
Ga 0.689 0.546 0.737
Si 0.748 0.459 0.383
Si 0.172 0.852 0.383
Si 0.939 0.374 0.955
Si 0.217 0.062 0.461
Si 0.802 0.154 0.469
Si 0.761 0.950 0.392
Si 0.166 0.356 0.380
Si 0.949 0.872 0.957
Si 0.216 0.543 0.460
Si 0.798 0.652 0.467
Cu 0.745 0.103 0.598
Cu 0.092 0.970 0.694
Cu 0.325 0.593 0.327
Cu 0.288 0.750 0.035
Cu 0.130 0.092 0.928
Cu 0.002 0.921 0.834
Cu 0.584 0.773 0.338
Cu 0.697 0.032 0.263
Cu 0.622 0.929 0.516
Cu 0.187 0.916 0.249
Cu 0.743 0.602 0.598
Cu 0.093 0.464 0.693
Cu 0.370 0.740 0.507
Cu 0.287 0.251 0.027
Cu 0.131 0.589 0.929
Cu 0.997 0.421 0.832
Cu 0.589 0.268 0.341
Cu 0.312 0.095 0.328
Cu 0.625 0.419 0.514
Cu 0.226 0.407 0.247
Sb 0.884 0.728 0.234
Sb 0.506 0.886 0.655
Sb 0.204 0.144 0.785
Sb 0.381 0.661 0.177
Sb 0.064 0.277 0.591
Sb 0.538 0.947 0.009
Sb 0.882 0.272 0.235
Sb 0.508 0.381 0.653
Sb 0.203 0.643 0.786
Sb 0.348 0.160 0.168
Sb 0.048 0.775 0.600
Sb 0.535 0.449 0.012
La has 17 to 20 neighbours at 3.13–4.39 Å (uncounted ones from 3.96); Ga has 7 neighbours at 2.39–3.24 Å (uncounted ones from 3.01); Si has 6 to 9 neighbours at 2.30–3.29 Å (uncounted ones from 3.28); Cu has 8 to 12 neighbours at 2.30–3.71 Å (uncounted ones from 3.38); Sb has 5 to 9 neighbours at 2.55–3.93 Å (uncounted ones from 3.01).
Volume 18.10 Å³/atom. Energy +10.2 meV/atom.

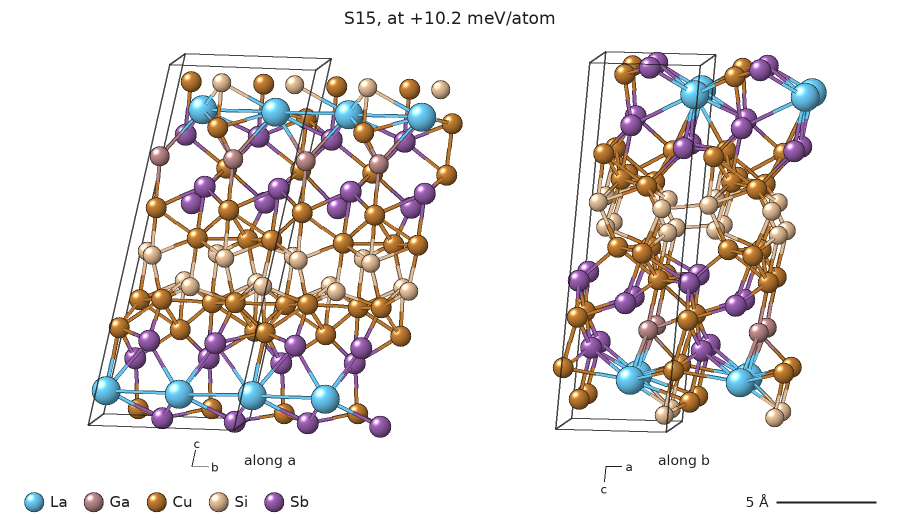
S15, at +10.2 meV/atom, seen along a (left) and along b (right), with its conventional cell outlined.

S16, with 48 atoms in the cell that was calculated:
P1; a 6.077, b 8.248, c 18.895, α 77.9, β 88.7, γ 70.3
La 0.068 0.041 0.904
La 0.394 0.357 0.121
La 0.066 0.541 0.904
La 0.393 0.853 0.121
Ga 0.345 0.518 0.265
Ga 0.041 0.160 0.191
Si 0.268 0.128 0.620
Si 0.849 0.230 0.626
Si 0.041 0.729 0.046
Si 0.818 0.026 0.547
Si 0.235 0.424 0.538
Si 0.268 0.628 0.619
Si 0.849 0.729 0.626
Si 0.035 0.230 0.050
Si 0.818 0.525 0.545
Si 0.235 0.926 0.539
Cu 0.298 0.472 0.407
Cu 0.134 0.840 0.271
Cu 0.665 0.338 0.498
Cu 0.703 0.852 0.969
Cu 0.834 0.527 0.061
Cu 0.022 0.681 0.173
Cu 0.425 0.317 0.665
Cu 0.687 0.996 0.676
Cu 0.400 0.159 0.490
Cu 0.792 0.182 0.755
Cu 0.292 0.978 0.407
Cu 0.948 0.593 0.313
Cu 0.658 0.838 0.500
Cu 0.701 0.350 0.970
Cu 0.836 0.023 0.057
Cu 0.384 0.031 0.271
Cu 0.424 0.816 0.665
Cu 0.686 0.496 0.676
Cu 0.395 0.659 0.489
Cu 0.791 0.681 0.756
Sb 0.109 0.349 0.764
Sb 0.552 0.186 0.352
Sb 0.784 0.475 0.206
Sb 0.611 0.943 0.827
Sb 0.989 0.291 0.402
Sb 0.434 0.162 0.980
Sb 0.110 0.847 0.765
Sb 0.526 0.704 0.351
Sb 0.750 0.978 0.197
Sb 0.611 0.441 0.828
Sb 0.983 0.807 0.404
Sb 0.440 0.662 0.979
La has 16 to 19 neighbours at 3.08–4.34 Å (uncounted ones from 3.76); Ga has 7 or 9 neighbours at 2.39–3.53 Å (uncounted ones from 3.35); Si has 7 to 9 neighbours at 2.34–3.41 Å (uncounted ones from 3.44); Cu has 8 to 10 neighbours at 2.34–3.77 Å (uncounted ones from 3.07); Sb has 5 to 8 neighbours at 2.53–3.90 Å (uncounted ones from 3.27).
Volume 18.14 Å³/atom. Energy +10.3 meV/atom.

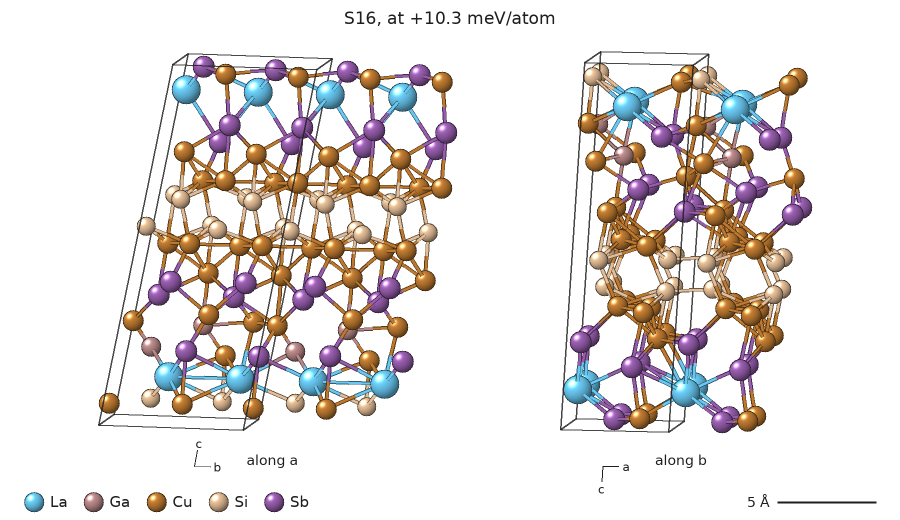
S16, at +10.3 meV/atom, seen along a (left) and along b (right), with its conventional cell outlined.

S17, with 24 atoms in the cell that was calculated:
P1; a 4.136, b 6.054, c 18.566, α 92.6, β 90.0, γ 110.0
La 0.055 0.072 0.907
La 0.218 0.396 0.124
Ga 0.701 0.360 0.268
Si 0.159 0.278 0.623
Si 0.948 0.857 0.630
Si 0.541 0.042 0.052
Si 0.433 0.827 0.551
Si 0.643 0.246 0.543
Cu 0.672 0.304 0.411
Cu 0.092 0.141 0.278
Cu 0.855 0.672 0.503
Cu 0.373 0.707 0.972
Cu 0.939 0.839 0.060
Cu 0.531 0.022 0.180
Cu 0.736 0.433 0.670
Cu 0.367 0.696 0.680
Cu 0.223 0.408 0.494
Cu 0.920 0.801 0.759
Sb 0.579 0.120 0.769
Sb 0.305 0.568 0.358
Sb 0.905 0.770 0.200
Sb 0.329 0.619 0.831
Sb 0.021 0.002 0.409
Sb 0.740 0.441 0.982
La has 16 or 19 neighbours at 3.09–4.35 Å (uncounted ones from 3.75); Ga has 9 neighbours at 2.43–3.39 Å; Si has 7 to 9 neighbours at 2.36–3.40 Å (uncounted ones from 3.46); Cu has 8 to 10 neighbours at 2.36–3.75 Å (uncounted ones from 3.18); Sb has 5 to 8 neighbours at 2.50–3.55 Å (uncounted ones from 3.32).
Volume 18.18 Å³/atom. Energy +10.3 meV/atom.

S18, with 48 atoms in the cell that was calculated:
Pm; a 11.556, b 4.128, c 18.252, α 90.0, β 95.2, γ 90.0
La 1a 0.444 0.000 0.092
La 1a 0.280 0.000 0.862
La 1b 0.959 0.500 0.093
La 1b 0.789 0.500 0.866
Ga 1b 0.371 0.500 0.752
Ga 1a 0.837 0.000 0.737
Si 1a 0.386 0.000 0.390
Si 1b 0.082 0.500 0.377
Si 1a 0.105 0.000 0.459
Si 1b 0.398 0.500 0.469
Si 1b 0.260 0.500 0.015
Si 1b 0.875 0.500 0.384
Si 1a 0.591 0.000 0.380
Si 1a 0.973 0.000 0.957
Si 1b 0.606 0.500 0.460
Si 1a 0.899 0.000 0.466
Cu 1b 0.371 0.500 0.603
Cu 1a 0.050 0.000 0.698
Cu 1b 0.188 0.500 0.505
Cu 1a 0.162 0.000 0.020
Cu 1b 0.075 0.500 0.938
Cu 1a 0.335 0.000 0.263
Cu 1b 0.294 0.500 0.340
Cu 1a 0.151 0.000 0.328
Cu 1a 0.315 0.000 0.518
Cu 1b 0.103 0.500 0.245
Cu 1a 0.877 0.000 0.598
Cu 1b 0.556 0.500 0.696
Cu 1a 0.688 0.000 0.507
Cu 1b 0.644 0.500 0.030
Cu 1a 0.582 0.000 0.931
Cu 1a 0.985 0.000 0.834
Cu 1a 0.794 0.000 0.340
Cu 1a 0.615 0.000 0.245
Cu 1b 0.820 0.500 0.516
Cu 1b 0.661 0.500 0.327
Sb 1b 0.454 0.500 0.232
Sb 1a 0.259 0.000 0.663
Sb 1b 0.084 0.500 0.789
Sb 1a 0.172 0.000 0.162
Sb 1b 0.034 0.500 0.602
Sb 1b 0.455 0.500 0.946
Sb 1a 0.940 0.000 0.237
Sb 1b 0.756 0.500 0.654
Sb 1a 0.566 0.000 0.789
Sb 1b 0.693 0.500 0.171
Sb 1a 0.528 0.000 0.601
Sb 1a 0.772 0.000 0.014
La has 17 to 19 neighbours at 3.11–4.45 Å (uncounted ones from 3.82); Ga has 6 or 7 neighbours at 2.35–3.22 Å (uncounted ones from 3.09); Si has 7 to 9 neighbours at 2.27–3.50 Å (uncounted ones from 2.85); Cu has 7 to 12 neighbours at 2.27–3.82 Å (uncounted ones from 2.85); Sb has 6 to 9 neighbours at 2.51–3.80 Å (uncounted ones from 3.06).
Volume 18.07 Å³/atom. Energy +10.7 meV/atom.

S19, with 24 atoms in the cell that was calculated:
Cm; a 11.676, b 4.111, c 18.100, α 90.0, β 94.3, γ 90.0
La 2a 0.460 0.500 0.083
La 2a 0.297 0.500 0.862
Ga 2a 0.351 0.000 0.734
Si 2a 0.392 0.500 0.376
Si 2a 0.096 0.000 0.370
Si 2a 0.475 0.000 0.956
Si 2a 0.111 0.500 0.452
Si 2a 0.404 0.000 0.457
Cu 2a 0.378 0.000 0.591
Cu 2a 0.329 0.500 0.246
Cu 2a 0.193 0.000 0.498
Cu 2a 0.052 0.500 0.688
Cu 2a 0.063 0.000 0.922
Cu 2a 0.002 0.500 0.831
Cu 2a 0.302 0.000 0.330
Cu 2a 0.155 0.500 0.318
Cu 2a 0.323 0.500 0.507
Cu 2a 0.135 0.000 0.232
Sb 2a 0.463 0.000 0.227
Sb 2a 0.259 0.500 0.650
Sb 2a 0.103 0.000 0.780
Sb 2a 0.180 0.500 0.136
Sb 2a 0.032 0.000 0.592
Sb 2a 0.259 0.000 0.004
La has 16 or 18 neighbours at 3.09–4.30 Å (uncounted ones from 3.98); Ga has 7 neighbours at 2.39–3.20 Å (uncounted ones from 3.08); Si has 7 or 8 neighbours at 2.31–3.31 Å; Cu has 8 to 10 neighbours at 2.31–3.65 Å (uncounted ones from 2.88); Sb has 6 to 9 neighbours at 2.55–3.88 Å (uncounted ones from 3.08).
Volume 18.05 Å³/atom. Energy +10.8 meV/atom.

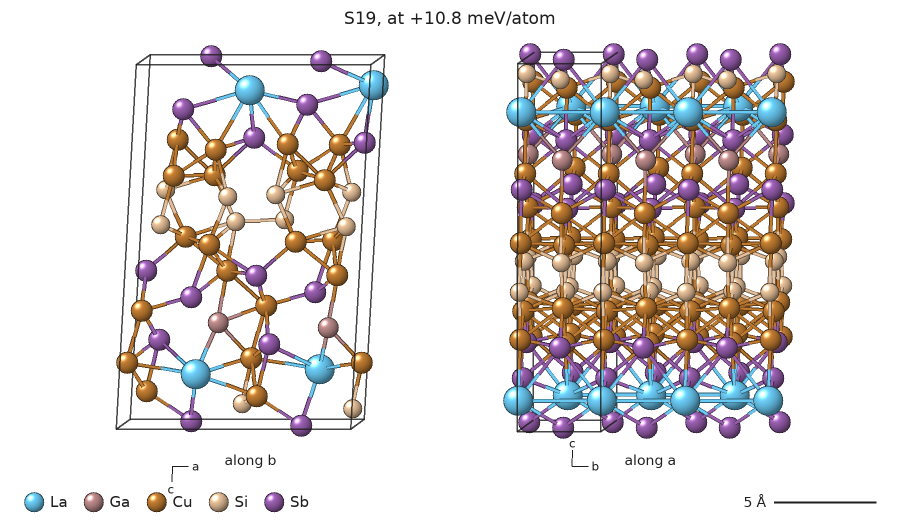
S19, at +10.8 meV/atom, seen along b (left) and along a (right), with its conventional cell outlined.

S20, with 48 atoms in the cell that was calculated:
Pm; a 11.575, b 4.129, c 18.194, α 90.0, β 95.5, γ 90.0
La 1b 0.551 0.500 0.907
La 1b 0.711 0.500 0.137
La 1a 0.037 0.000 0.904
La 1a 0.216 0.000 0.135
Ga 1a 0.623 0.000 0.246
Ga 1b 0.155 0.500 0.261
Si 1b 0.621 0.500 0.612
Si 1a 0.911 0.000 0.618
Si 1b 0.034 0.500 0.040
Si 1b 0.891 0.500 0.537
Si 1a 0.599 0.000 0.529
Si 1a 0.120 0.000 0.616
Si 1b 0.415 0.500 0.621
Si 1a 0.541 0.000 0.063
Si 1a 0.393 0.000 0.540
Si 1b 0.099 0.500 0.532
Cu 1a 0.623 0.000 0.394
Cu 1b 0.946 0.500 0.302
Cu 1a 0.807 0.000 0.490
Cu 1b 0.857 0.500 0.967
Cu 1a 0.943 0.000 0.068
Cu 1b 0.008 0.500 0.162
Cu 1a 0.703 0.000 0.657
Cu 1b 0.829 0.500 0.668
Cu 1b 0.678 0.500 0.479
Cu 1a 0.888 0.000 0.752
Cu 1b 0.121 0.500 0.401
Cu 1b 0.214 0.500 0.844
Cu 1b 0.310 0.500 0.494
Cu 1a 0.372 0.000 0.981
Cu 1b 0.443 0.500 0.064
Cu 1a 0.439 0.000 0.300
Cu 1b 0.206 0.500 0.660
Cu 1a 0.339 0.000 0.672
Cu 1a 0.179 0.000 0.484
Cu 1b 0.399 0.500 0.752
Sb 1a 0.563 0.000 0.763
Sb 1b 0.737 0.500 0.336
Sb 1a 0.909 0.000 0.210
Sb 1b 0.805 0.500 0.825
Sb 1a 0.964 0.000 0.397
Sb 1a 0.735 0.000 0.991
Sb 1b 0.039 0.500 0.751
Sb 1a 0.240 0.000 0.343
Sb 1b 0.434 0.500 0.206
Sb 1a 0.335 0.000 0.834
Sb 1b 0.466 0.500 0.397
Sb 1b 0.237 0.500 0.988
La has 17 to 20 neighbours at 3.08–4.51 Å (uncounted ones from 3.85); Ga has 6 or 7 neighbours at 2.36–3.21 Å (uncounted ones from 3.05); Si has 7 to 9 neighbours at 2.27–3.51 Å (uncounted ones from 3.38, among them Ga); Cu has 7 to 12 neighbours at 2.27–3.70 Å (uncounted ones from 3.33); Sb has 6 to 10 neighbours at 2.50–3.92 Å (uncounted ones from 3.05).
Volume 18.04 Å³/atom. Energy +10.8 meV/atom.

S21, with 48 atoms in the cell that was calculated:
Cm; a 37.305, b 4.132, c 11.545, α 90.0, β 102.9, γ 90.0
La 2a 0.452 0.000 0.408
La 2a 0.068 0.000 0.862
La 2a 0.454 0.500 0.912
La 2a 0.066 0.500 0.357
Ga 2a 0.020 0.000 0.495
Ga 2a 0.131 0.000 0.472
Si 2a 0.309 0.000 0.179
Si 2a 0.312 0.500 0.891
Si 2a 0.022 0.500 0.994
Si 2a 0.271 0.000 0.870
Si 2a 0.267 0.500 0.158
Si 2a 0.133 0.500 0.980
Si 2a 0.309 0.500 0.680
Si 2a 0.312 0.000 0.390
Si 2a 0.271 0.500 0.370
Si 2a 0.268 0.000 0.660
Cu 2a 0.201 0.500 0.070
Cu 2a 0.153 0.000 0.696
Cu 2a 0.248 0.500 0.930
Cu 2a 0.483 0.000 0.126
Cu 2a 0.037 0.500 0.606
Cu 2a 0.085 0.500 0.078
Cu 2a 0.332 0.500 0.121
Cu 2a 0.337 0.000 0.995
Cu 2a 0.242 0.000 0.054
Cu 2a 0.377 0.500 0.978
Cu 2a 0.201 0.000 0.569
Cu 2a 0.153 0.500 0.195
Cu 2a 0.248 0.000 0.431
Cu 2a 0.481 0.500 0.633
Cu 2a 0.036 0.000 0.098
Cu 2a 0.084 0.000 0.582
Cu 2a 0.332 0.000 0.622
Cu 2a 0.336 0.500 0.495
Cu 2a 0.243 0.500 0.555
Cu 2a 0.377 0.000 0.478
Sb 2a 0.382 0.500 0.323
Sb 2a 0.170 0.000 0.921
Sb 2a 0.108 0.500 0.704
Sb 2a 0.412 0.000 0.103
Sb 2a 0.202 0.500 0.724
Sb 2a 0.495 0.500 0.259
Sb 2a 0.383 0.000 0.824
Sb 2a 0.172 0.500 0.422
Sb 2a 0.107 0.000 0.207
Sb 2a 0.411 0.500 0.604
Sb 2a 0.202 0.000 0.226
Sb 2a 0.496 0.000 0.763
La has 17 or 19 neighbours at 3.09–4.43 Å (uncounted ones from 3.92); Ga has 7 or 9 neighbours at 2.37–3.31 Å (uncounted ones from 2.99); Si has 7 to 9 neighbours at 2.32–3.28 Å (uncounted ones from 3.12); Cu has 8 to 12 neighbours at 2.32–3.72 Å (uncounted ones from 3.02); Sb has 6 to 8 neighbours at 2.53–3.92 Å (uncounted ones from 2.99).
Volume 18.07 Å³/atom. Energy +10.9 meV/atom.

S22, with 24 atoms in the cell that was calculated:
Cm; a 11.537, b 4.133, c 18.331, α 90.0, β 94.9, γ 90.0
La 2a 0.956 0.000 0.092
La 2a 0.803 0.000 0.878
Ga 2a 0.846 0.500 0.749
Si 2a 0.589 0.500 0.384
Si 2a 0.978 0.500 0.967
Si 2a 0.603 0.000 0.464
Si 2a 0.898 0.500 0.477
Si 2a 0.778 0.500 0.004
Cu 2a 0.869 0.500 0.607
Cu 2a 0.758 0.500 0.129
Cu 2a 0.681 0.500 0.512
Cu 2a 0.674 0.000 0.033
Cu 2a 0.582 0.500 0.940
Cu 2a 0.505 0.000 0.843
Cu 2a 0.546 0.000 0.702
Cu 2a 0.644 0.000 0.329
Cu 2a 0.809 0.000 0.525
Cu 2a 0.579 0.500 0.253
Sb 2a 0.862 0.000 0.382
Sb 2a 0.923 0.500 0.238
Sb 2a 0.753 0.000 0.665
Sb 2a 0.605 0.500 0.795
Sb 2a 0.664 0.000 0.182
Sb 2a 0.523 0.500 0.606
La has 20 neighbours at 3.11–4.16 Å (uncounted ones from 4.17); Ga has 7 neighbours at 2.40–3.22 Å (uncounted ones from 2.98); Si has 7 or 9 neighbours at 2.32–3.24 Å; Cu has 8 to 12 neighbours at 2.32–3.54 Å (uncounted ones from 3.20); Sb has 5 to 10 neighbours at 2.54–3.89 Å (uncounted ones from 2.98).
Volume 18.14 Å³/atom. Energy +11.7 meV/atom.

S23, with 48 atoms in the cell that was calculated:
P1; a 4.165, b 11.405, c 18.353, α 85.4, β 89.2, γ 89.8
La 0.490 0.468 0.907
La 0.479 0.308 0.130
La 0.985 0.975 0.911
La 0.971 0.813 0.137
Ga 0.987 0.352 0.260
Ga 0.417 0.856 0.269
Si 0.502 0.373 0.613
Si 0.008 0.085 0.621
Si 0.982 0.492 0.041
Si 0.507 0.101 0.541
Si 0.003 0.395 0.532
Si 0.017 0.875 0.618
Si 0.505 0.581 0.620
Si 0.462 0.994 0.046
Si 0.005 0.604 0.542
Si 0.500 0.891 0.532
Cu 0.992 0.374 0.400
Cu 0.635 0.035 0.322
Cu 0.004 0.183 0.493
Cu 0.491 0.162 0.965
Cu 0.958 0.082 0.073
Cu 0.981 0.513 0.166
Cu 0.001 0.294 0.659
Cu 0.503 0.166 0.671
Cu 0.502 0.316 0.482
Cu 0.996 0.106 0.754
Cu 0.489 0.780 0.864
Cu 0.991 0.560 0.306
Cu 0.506 0.686 0.495
Cu 0.985 0.664 0.960
Cu 0.480 0.573 0.076
Cu 0.485 0.011 0.172
Cu 0.514 0.793 0.662
Cu 0.007 0.661 0.671
Cu 0.002 0.813 0.488
Cu 0.499 0.592 0.748
Sb 0.997 0.429 0.769
Sb 0.489 0.254 0.343
Sb 0.988 0.115 0.214
Sb 0.494 0.200 0.823
Sb 0.137 0.011 0.406
Sb 0.988 0.282 0.990
Sb 0.491 0.951 0.762
Sb 0.909 0.776 0.350
Sb 0.479 0.614 0.216
Sb 0.993 0.685 0.817
Sb 0.488 0.531 0.398
Sb 0.481 0.781 0.002
La has 18 or 19 neighbours at 3.10–4.40 Å (uncounted ones from 3.78); Ga has 6 or 8 neighbours at 2.41–3.39 Å (uncounted ones from 3.01); Si has 6 to 9 neighbours at 2.33–3.32 Å (uncounted ones from 2.68); Cu has 6 to 11 neighbours at 2.33–3.78 Å (uncounted ones from 2.93); Sb has 5 to 10 neighbours at 2.53–3.95 Å (uncounted ones from 3.01).
Volume 18.10 Å³/atom. Energy +11.8 meV/atom.

S24, with 48 atoms in the cell that was calculated:
P1; a 6.098, b 8.325, c 18.764, α 77.3, β 82.2, γ 70.0
La 0.030 0.579 0.906
La 0.728 0.547 0.125
La 0.045 0.068 0.907
La 0.721 0.042 0.126
Ga 0.854 0.688 0.259
Ga 0.803 0.216 0.257
Si 0.318 0.143 0.621
Si 0.337 0.432 0.539
Si 0.922 0.543 0.527
Si 0.654 0.378 0.991
Si 0.396 0.271 0.832
Si 0.315 0.648 0.622
Si 0.071 0.753 0.034
Si 0.337 0.930 0.540
Si 0.924 0.037 0.526
Si 0.679 0.871 0.993
Cu 0.853 0.125 0.397
Cu 0.631 0.422 0.864
Cu 0.482 0.168 0.492
Cu 0.463 0.689 0.971
Cu 0.309 0.908 0.065
Cu 0.137 0.168 0.171
Cu 0.418 0.346 0.669
Cu 0.741 0.862 0.478
Cu 0.407 0.545 0.749
Cu 0.863 0.618 0.397
Cu 0.626 0.969 0.865
Cu 0.492 0.666 0.494
Cu 0.494 0.181 0.958
Cu 0.301 0.450 0.067
Cu 0.136 0.676 0.158
Cu 0.209 0.068 0.306
Cu 0.745 0.219 0.759
Cu 0.415 0.845 0.677
Cu 0.742 0.360 0.477
Cu 0.379 0.081 0.751
Sb 0.867 0.258 0.618
Sb 0.972 0.892 0.762
Sb 0.637 0.957 0.336
Sb 0.338 0.841 0.211
Sb 0.451 0.762 0.825
Sb 0.164 0.298 0.393
Sb 0.090 0.246 0.036
Sb 0.858 0.760 0.624
Sb 0.996 0.415 0.764
Sb 0.598 0.475 0.338
Sb 0.328 0.356 0.213
Sb 0.169 0.784 0.398
La has 19 or 20 neighbours at 3.11–4.31 Å (uncounted ones from 3.93); Ga has 6 or 8 neighbours at 2.38–3.35 Å (uncounted ones from 3.14); Si has 6 to 9 neighbours at 2.32–3.38 Å (uncounted ones from 2.59); Cu has 8 to 11 neighbours at 2.32–3.58 Å (uncounted ones from 2.98); Sb has 5 to 10 neighbours at 2.50–3.93 Å (uncounted ones from 3.14).
Volume 18.15 Å³/atom. Energy +11.9 meV/atom.

S25, with 48 atoms in the cell that was calculated:
Pm; a 11.349, b 4.167, c 18.465, α 90.0, β 94.4, γ 90.0
La 1a 0.464 0.000 0.092
La 1a 0.309 0.000 0.865
La 1b 0.973 0.500 0.089
La 1b 0.811 0.500 0.863
Ga 1b 0.381 0.500 0.740
Ga 1a 0.862 0.000 0.736
Si 1a 0.369 0.000 0.388
Si 1b 0.079 0.500 0.375
Si 1a 0.995 0.000 0.957
Si 1a 0.093 0.000 0.447
Si 1b 0.389 0.500 0.468
Si 1b 0.868 0.500 0.384
Si 1a 0.578 0.000 0.381
Si 1b 0.496 0.500 0.961
Si 1b 0.598 0.500 0.460
Si 1a 0.886 0.000 0.463
Cu 1b 0.382 0.500 0.600
Cu 1a 0.105 0.000 0.572
Cu 1b 0.176 0.500 0.505
Cu 1a 0.164 0.000 0.038
Cu 1b 0.077 0.500 0.924
Cu 1a 0.016 0.000 0.833
Cu 1b 0.293 0.500 0.340
Cu 1a 0.167 0.000 0.325
Cu 1a 0.313 0.000 0.518
Cu 1b 0.101 0.500 0.245
Cu 1a 0.873 0.000 0.595
Cu 1a 0.771 0.000 0.133
Cu 1a 0.679 0.000 0.506
Cu 1b 0.667 0.500 0.044
Cu 1a 0.571 0.000 0.923
Cu 1b 0.525 0.500 0.839
Cu 1a 0.788 0.000 0.337
Cu 1b 0.655 0.500 0.331
Cu 1b 0.809 0.500 0.514
Cu 1a 0.586 0.000 0.253
Sb 1b 0.425 0.500 0.229
Sb 1a 0.273 0.000 0.669
Sb 1b 0.111 0.500 0.781
Sb 1a 0.197 0.000 0.177
Sb 1b 0.021 0.500 0.625
Sb 1b 0.279 0.500 0.004
Sb 1a 0.942 0.000 0.236
Sb 1b 0.752 0.500 0.656
Sb 1a 0.608 0.000 0.779
Sb 1b 0.684 0.500 0.187
Sb 1a 0.531 0.000 0.611
Sb 1a 0.778 0.000 0.996
La has 18 or 19 neighbours at 3.09–4.43 Å (uncounted ones from 3.85); Ga has 6 neighbours at 2.35–3.25 Å (uncounted ones from 3.04); Si has 7 to 9 neighbours at 2.29–3.38 Å (uncounted ones from 3.07); Cu has 8 to 11 neighbours at 2.29–3.85 Å (uncounted ones from 3.06); Sb has 6 to 10 neighbours at 2.52–3.87 Å (uncounted ones from 3.04).
Volume 18.14 Å³/atom. Energy +11.9 meV/atom.

S26, with 48 atoms in the cell that was calculated:
P1; a 4.164, b 11.355, c 18.476, α 85.6, β 90.0, γ 90.0
La 0.474 0.541 0.098
La 0.474 0.696 0.872
La 0.974 0.033 0.094
La 0.975 0.192 0.866
Ga 0.974 0.644 0.744
Ga 0.476 0.115 0.741
Si 0.472 0.638 0.390
Si 0.973 0.927 0.383
Si 0.474 0.008 0.964
Si 0.473 0.908 0.463
Si 0.972 0.620 0.468
Si 0.972 0.137 0.392
Si 0.473 0.428 0.383
Si 0.973 0.512 0.965
Si 0.972 0.413 0.455
Si 0.472 0.116 0.473
Cu 0.972 0.633 0.601
Cu 0.974 0.489 0.840
Cu 0.973 0.827 0.509
Cu 0.474 0.840 0.045
Cu 0.974 0.925 0.929
Cu 0.474 0.979 0.843
Cu 0.972 0.717 0.343
Cu 0.473 0.847 0.334
Cu 0.472 0.698 0.519
Cu 0.973 0.907 0.252
Cu 0.471 0.125 0.604
Cu 0.971 0.399 0.579
Cu 0.473 0.232 0.137
Cu 0.472 0.329 0.511
Cu 0.975 0.340 0.047
Cu 0.473 0.435 0.930
Cu 0.472 0.214 0.345
Cu 0.973 0.343 0.333
Cu 0.972 0.192 0.523
Cu 0.473 0.416 0.256
Sb 0.973 0.580 0.234
Sb 0.474 0.753 0.661
Sb 0.975 0.894 0.785
Sb 0.473 0.809 0.185
Sb 0.969 0.974 0.614
Sb 0.974 0.726 0.011
Sb 0.473 0.064 0.242
Sb 0.976 0.233 0.676
Sb 0.474 0.394 0.787
Sb 0.973 0.322 0.189
Sb 0.475 0.227 0.000
Sb 0.471 0.485 0.632
La has 17 to 19 neighbours at 3.07–4.47 Å (uncounted ones from 3.70); Ga has 6 neighbours at 2.34–3.27 Å (uncounted ones from 3.00); Si has 7 to 9 neighbours at 2.28–3.38 Å (uncounted ones from 3.11); Cu has 8 to 11 neighbours at 2.28–3.85 Å (uncounted ones from 3.09); Sb has 6 to 10 neighbours at 2.51–3.91 Å (uncounted ones from 3.00).
Volume 18.14 Å³/atom. Energy +12.2 meV/atom.

S27, with 48 atoms in the cell that was calculated:
Pm; a 11.370, b 4.149, c 18.472, α 90.0, β 94.9, γ 90.0
La 1a 0.539 0.000 0.910
La 1a 0.700 0.000 0.129
La 1b 0.039 0.500 0.910
La 1b 0.201 0.500 0.125
Ga 1b 0.665 0.500 0.259
Ga 1b 0.263 0.500 0.356
Si 1a 0.654 0.000 0.607
Si 1b 0.924 0.500 0.619
Si 1a 0.028 0.000 0.039
Si 1a 0.904 0.000 0.540
Si 1b 0.621 0.500 0.529
Si 1b 0.132 0.500 0.610
Si 1b 0.511 0.500 0.042
Si 1b 0.408 0.500 0.522
Si 1a 0.112 0.000 0.530
Si 1a 0.223 0.000 0.000
Cu 1b 0.642 0.500 0.396
Cu 1b 0.501 0.500 0.166
Cu 1b 0.830 0.500 0.489
Cu 1a 0.848 0.000 0.964
Cu 1b 0.931 0.500 0.071
Cu 1a 0.987 0.000 0.160
Cu 1b 0.715 0.500 0.662
Cu 1a 0.848 0.000 0.671
Cu 1a 0.697 0.000 0.478
Cu 1b 0.907 0.500 0.753
Cu 1a 0.130 0.000 0.400
Cu 1a 0.231 0.000 0.875
Cu 1a 0.320 0.000 0.482
Cu 1b 0.324 0.500 0.971
Cu 1a 0.415 0.000 0.067
Cu 1b 0.455 0.500 0.303
Cu 1a 0.201 0.000 0.660
Cu 1b 0.324 0.500 0.682
Cu 1b 0.189 0.500 0.482
Cu 1a 0.411 0.000 0.758
Sb 1b 0.581 0.500 0.773
Sb 1a 0.772 0.000 0.342
Sb 1b 0.902 0.500 0.217
Sb 1a 0.810 0.000 0.822
Sb 1b 0.984 0.500 0.388
Sb 1b 0.727 0.500 0.992
Sb 1a 0.062 0.000 0.765
Sb 1a 0.155 0.000 0.261
Sb 1a 0.400 0.000 0.213
Sb 1b 0.324 0.500 0.825
Sb 1a 0.485 0.000 0.394
Sb 1a 0.427 0.000 0.620
La has 18 or 19 neighbours at 3.06–4.29 Å (uncounted ones from 3.93); Ga has 6 or 8 neighbours at 2.42–3.23 Å (uncounted ones from 3.13); Si has 6 to 9 neighbours at 2.31–3.31 Å (uncounted ones from 3.19, among them Ga); Cu has 8 to 12 neighbours at 2.31–3.61 Å (uncounted ones from 2.87); Sb has 6 to 9 neighbours at 2.53–3.94 Å (uncounted ones from 3.16).
Volume 18.09 Å³/atom. Energy +13.0 meV/atom.

S29, with 48 atoms in the cell that was calculated:
P1; a 6.057, b 8.288, c 18.563, α 90.0, β 92.1, γ 110.0
La 0.111 0.528 0.908
La 0.433 0.607 0.123
La 0.112 0.029 0.907
La 0.437 0.111 0.124
Ga 0.435 0.858 0.278
Ga 0.042 0.259 0.333
Si 0.324 0.580 0.625
Si 0.904 0.977 0.631
Si 0.081 0.771 0.056
Si 0.879 0.719 0.551
Si 0.304 0.826 0.544
Si 0.324 0.082 0.625
Si 0.903 0.475 0.630
Si 0.078 0.270 0.057
Si 0.880 0.219 0.549
Si 0.303 0.325 0.543
Cu 0.011 0.752 0.324
Cu 0.187 0.546 0.274
Cu 0.712 0.928 0.506
Cu 0.748 0.687 0.974
Cu 0.875 0.969 0.055
Cu 0.083 0.770 0.187
Cu 0.478 0.869 0.670
Cu 0.741 0.685 0.681
Cu 0.460 0.615 0.495
Cu 0.842 0.961 0.760
Cu 0.185 0.046 0.273
Cu 0.710 0.427 0.503
Cu 0.748 0.187 0.974
Cu 0.875 0.470 0.059
Cu 0.068 0.269 0.189
Cu 0.433 0.358 0.270
Cu 0.479 0.370 0.670
Cu 0.741 0.185 0.681
Cu 0.459 0.114 0.493
Cu 0.842 0.460 0.760
Sb 0.161 0.790 0.769
Sb 0.572 0.625 0.358
Sb 0.812 0.950 0.194
Sb 0.662 0.665 0.833
Sb 0.066 0.536 0.419
Sb 0.476 0.869 0.981
Sb 0.163 0.291 0.769
Sb 0.571 0.161 0.357
Sb 0.805 0.456 0.198
Sb 0.662 0.166 0.833
Sb 0.060 0.994 0.418
Sb 0.477 0.370 0.982
La has 14 to 20 neighbours at 3.08–4.36 Å (uncounted ones from 3.47); Ga has 7 or 9 neighbours at 2.50–3.54 Å (uncounted ones from 3.50); Si has 7 to 9 neighbours at 2.37–3.49 Å (uncounted ones from 3.26); Cu has 7 to 10 neighbours at 2.37–3.79 Å (uncounted ones from 3.27); Sb has 6 to 8 neighbours at 2.54–3.84 Å (uncounted ones from 3.26).
Volume 18.23 Å³/atom. Energy +13.3 meV/atom.

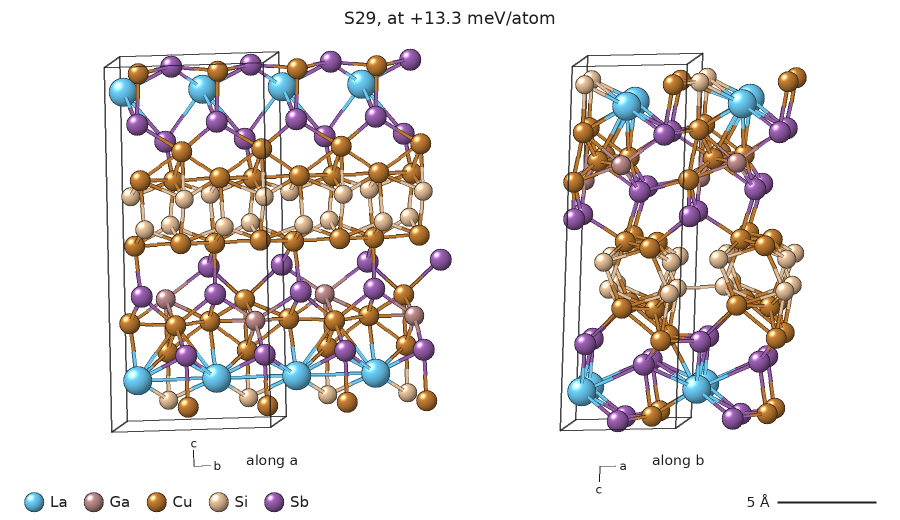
S29, at +13.3 meV/atom, seen along a (left) and along b (right), with its conventional cell outlined.

S30, with 48 atoms in the cell that was calculated:
P1; a 6.117, b 8.313, c 18.709, α 77.2, β 89.2, γ 70.2
La 0.980 0.523 0.901
La 0.283 0.341 0.119
La 0.966 0.034 0.902
La 0.292 0.841 0.117
Ga 0.204 0.546 0.252
Ga 0.196 0.046 0.250
Si 0.688 0.240 0.618
Si 0.666 0.036 0.538
Si 0.080 0.939 0.524
Si 0.357 0.641 0.986
Si 0.581 0.921 0.815
Si 0.691 0.741 0.619
Si 0.944 0.220 0.030
Si 0.668 0.537 0.538
Si 0.081 0.440 0.525
Si 0.334 0.146 0.987
Cu 0.149 0.487 0.395
Cu 0.381 0.723 0.857
Cu 0.514 0.348 0.490
Cu 0.551 0.349 0.967
Cu 0.703 0.039 0.060
Cu 0.878 0.669 0.166
Cu 0.796 0.121 0.298
Cu 0.575 0.992 0.673
Cu 0.260 0.669 0.476
Cu 0.678 0.685 0.750
Cu 0.145 0.988 0.394
Cu 0.379 0.178 0.857
Cu 0.514 0.848 0.490
Cu 0.512 0.874 0.947
Cu 0.711 0.488 0.062
Cu 0.883 0.172 0.155
Cu 0.801 0.621 0.302
Cu 0.585 0.490 0.672
Cu 0.259 0.168 0.476
Cu 0.675 0.173 0.749
Sb 0.142 0.126 0.620
Sb 0.023 0.333 0.756
Sb 0.380 0.711 0.335
Sb 0.673 0.954 0.205
Sb 0.547 0.426 0.821
Sb 0.838 0.313 0.396
Sb 0.912 0.728 0.029
Sb 0.146 0.626 0.621
Sb 0.017 0.842 0.761
Sb 0.376 0.209 0.335
Sb 0.676 0.445 0.206
Sb 0.838 0.815 0.396
La has 18 to 20 neighbours at 3.10–4.23 Å (uncounted ones from 3.94); Ga has 8 neighbours at 2.37–3.28 Å; Si has 7 or 9 neighbours at 2.34–3.43 Å (uncounted ones from 3.35); Cu has 8 to 11 neighbours at 2.34–3.58 Å (uncounted ones from 3.07); Sb has 5 to 10 neighbours at 2.51–3.66 Å (uncounted ones from 3.32).
Volume 18.14 Å³/atom. Energy +13.5 meV/atom.

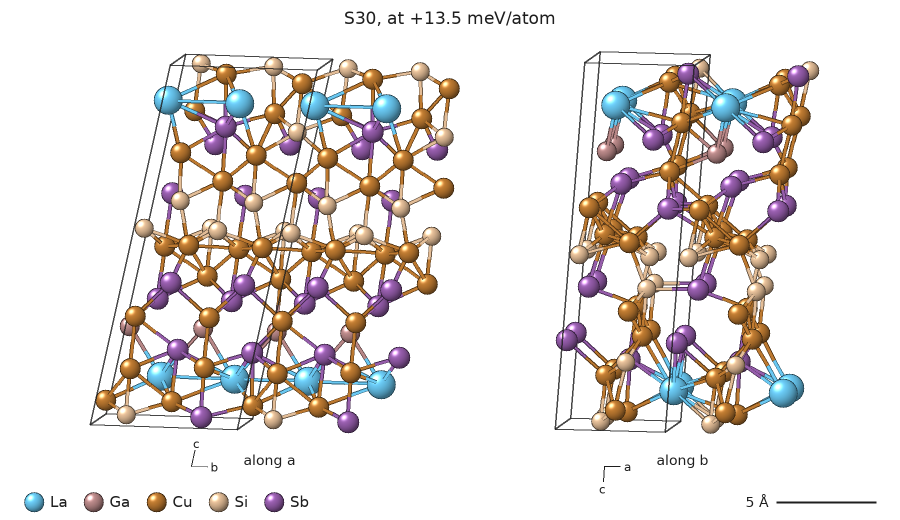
S30, at +13.5 meV/atom, seen along a (left) and along b (right), with its conventional cell outlined.

S37, with 24 atoms in the cell that was calculated:
P1; a 4.197, b 6.095, c 18.459, α 86.9, β 89.5, γ 69.9
La 0.047 0.891 0.919
La 0.183 0.597 0.146
Ga 0.606 0.747 0.269
Si 0.099 0.811 0.602
Si 0.890 0.225 0.614
Si 0.501 0.975 0.043
Si 0.380 0.243 0.535
Si 0.593 0.827 0.528
Cu 0.637 0.776 0.401
Cu 0.774 0.439 0.878
Cu 0.806 0.392 0.486
Cu 0.336 0.308 0.957
Cu 0.933 0.108 0.084
Cu 0.470 0.022 0.167
Cu 0.683 0.637 0.653
Cu 0.322 0.359 0.661
Cu 0.182 0.654 0.480
Cu 0.137 0.724 0.726
Sb 0.591 0.813 0.789
Sb 0.220 0.511 0.343
Sb 0.877 0.201 0.225
Sb 0.346 0.301 0.811
Sb 0.024 0.077 0.383
Sb 0.728 0.520 0.012
La has 14 or 19 neighbours at 3.08–4.44 Å (uncounted ones from 3.50); Ga has 6 neighbours at 2.38–3.24 Å (uncounted ones from 3.27); Si has 7 to 9 neighbours at 2.32–3.51 Å (uncounted ones from 3.40); Cu has 7 to 10 neighbours at 2.32–3.45 Å (uncounted ones from 2.75); Sb has 6 to 9 neighbours at 2.47–3.83 Å (uncounted ones from 3.27).
Volume 18.45 Å³/atom. Energy +15.2 meV/atom.

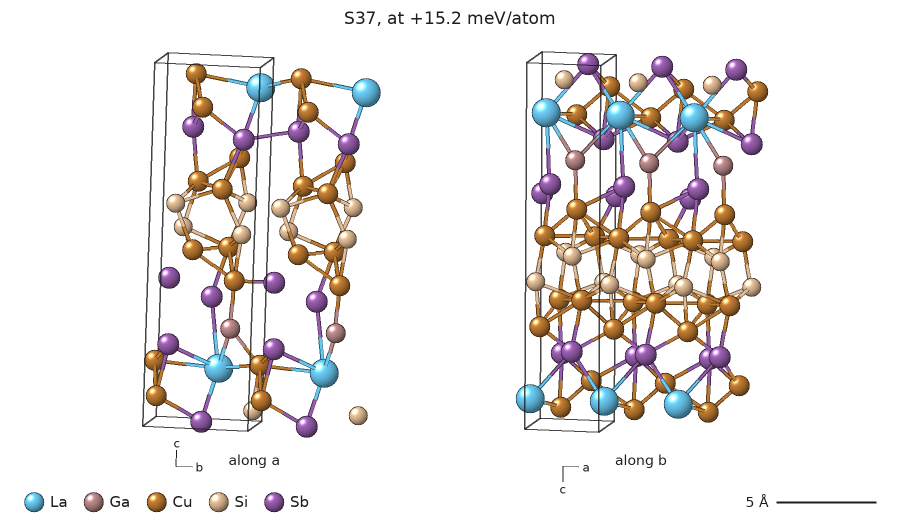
S37, at +15.2 meV/atom, seen along a (left) and along b (right), with its conventional cell outlined.

The lowest state's formation energy from the elements is -0.228 eV per atom. It lies at +118.6 meV/atom against the lowest mixture of the competing phases that were tried. At 0 K in this potential, La2GaCu10Si5Sb6 is unstable against decomposition into GaSb, LaCuSb2, Si, Cu4Si and Cu2Sb. In this potential, at 100, 200, 300, 450 and 600 K La2GaCu10Si5Sb6 is unstable, and would split into Cu2Sb, Cu4Si, GaSb, LaCuSb2 and Si; at 750 and 900 K it is unstable, and would split into Cu15Si4, Cu2Sb, GaSb, LaCuSb2 and Si.
